# The electronic structure of SrVPo3, state by state

The nominal charges in SrVPo3 are Sr +2, V +4 and Po -2. A search with the open learned potential PET-MAD (pet-mad-s v1.6.0), an open potential that learned r²SCAN found its low states, of which a few were chosen to stand for the rest. The states were relaxed in DFT (VASP 6.6.1, r²SCAN+rVV10, PAW, a cutoff of 600 eV, no spin-orbit coupling and no U), keeping their symmetry. They were picked by the potential's energies, as the lowest states of the close polymorphs and of some unlike ones, so some low states are left out. The relaxations used a coarser k-mesh than the final energies and bands. Spins started parallel, so other magnetic orders weren't tried here. A structure is given by its space group, its conventional cell in Å and degrees, and one atom of each site, with its Wyckoff position and fractional coordinates. Wave vectors and meshes refer to the primitive cell that was calculated, which isn't always the one printed. An atom's neighbours are those within 1.2 times the distance of its nearest, with each distance scaled by the two atoms' covalent radii, and any within the sum of those radii.

S1, an ordered state, has 20 atoms in the cell that was calculated.
Its relaxation, from the learned potential's structure, with the volume in Å³/atom, the pressure in GPa, the largest force in eV/Å and the energy in meV/atom above the last step's:
32.374 +2.01 1.368 +27.32
32.374 +2.02 1.367 +27.32
33.026 +1.45 1.342 +25.22
33.193 +1.51 0.816 +5.28
33.423 +0.92 0.704 -0.73
33.639 +0.02 0.440 -2.75
33.657 -0.67 0.538 -1.92
33.530 -0.17 0.485 -4.53
33.272 -0.02 0.423 -4.39
33.330 +0.06 0.515 -1.97
33.311 +0.01 0.730 -2.62
33.272 -0.10 0.488 -4.25
33.265 +0.03 0.688 -2.35
33.254 +0.13 0.487 -2.82
33.382 -0.09 0.363 -5.90
33.030 +0.16 0.555 -0.63
33.269 +0.02 0.642 -2.80
33.127 +0.12 0.633 -2.59
33.318 +0.03 0.439 -3.40
33.297 +0.03 0.477 -2.39
33.026 +0.20 0.833 -0.49
33.222 +0.01 0.584 -2.61
33.234 +0.02 0.523 -4.10
33.382 -0.06 0.364 -5.09
32.719 +0.46 0.571 -3.42
33.269 +0.08 0.736 -2.63
33.319 +0.08 0.971 +2.68
33.382 -0.09 0.364 -5.92
32.719 +0.43 0.534 -4.32
33.299 +0.05 0.652 -4.18
33.356 +0.10 1.154 +3.58
33.122 +0.25 1.351 +3.33
33.284 -0.19 0.889 -1.20
33.403 -0.21 0.613 -0.86
33.492 +0.11 0.989 +4.85
33.238 +0.11 0.748 0.00
The relaxation didn't finish. Its last structure:
P1; a 6.868, b 7.050, c 14.103, α 82.8, β 80.3, γ 90.0
Sr 0.045 0.782 0.375
Sr 0.449 0.719 0.621
Sr 0.959 0.216 0.629
Sr 0.551 0.283 0.380
V 0.711 0.126 0.998
V 0.283 0.870 0.003
V 0.715 0.627 0.999
V 0.277 0.375 0.003
Po 0.115 0.653 0.882
Po 0.380 0.585 0.142
Po 0.886 0.348 0.117
Po 0.631 0.412 0.861
Po 0.886 0.850 0.115
Po 0.623 0.910 0.858
Po 0.113 0.156 0.881
Po 0.366 0.090 0.141
Po 0.952 0.719 0.620
Po 0.545 0.783 0.376
Po 0.049 0.279 0.383
Po 0.461 0.217 0.616
Sr has 5 to 8 Po at 3.26–4.04 Å (uncounted ones from 3.99); V has 6 Po at 2.74–2.97 Å.
By those neighbours, the Sr polyhedra share corners and edges with one another and form sheets; the V polyhedra share edges with one another and form sheets. All the bonds between cations and anions together form a three-dimensional network.

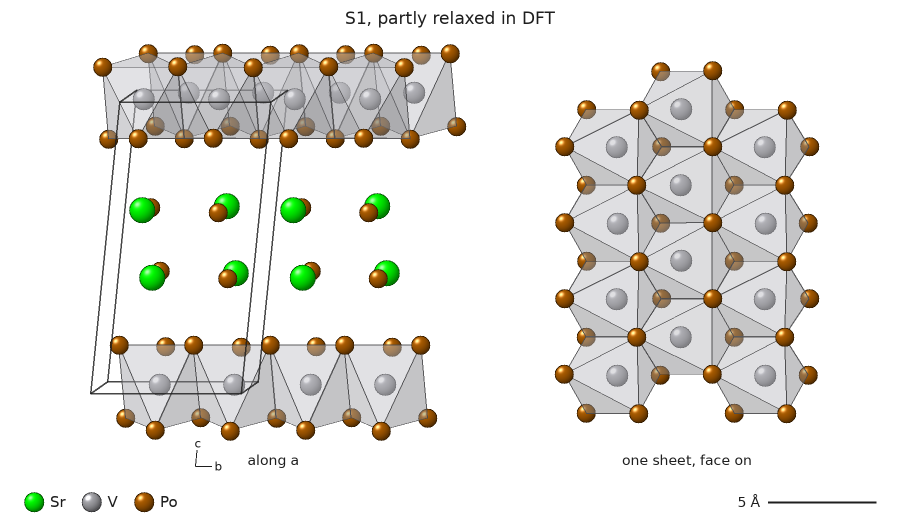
S1, partly relaxed in DFT, seen along a (left) and as one sheet, face on (right), with its conventional cell outlined. Polyhedra are drawn round V, and the bonds of Sr are left out.

Volume 33.38 Å³/atom. Energy 0.0 meV/atom above DFT's lowest, where the learned potential had 0.0 above its own lowest of these.
On the final k-mesh, 5×5×3, the largest force is 0.365 eV/Å.
It is a metal, with 0.326 states per eV and atom at the Fermi level (0.229 up and 0.097 down), whose weight in the atoms' spheres is 55% V d and 40% Po p.
The net moment's size is 6.31 μB for the 20 atoms, with V 1.65 to 1.71 and Po -0.19 to -0.03 in the atoms' spheres.
The relaxation and the bands in r²SCAN+rVV10 took 11955 s on 60 CPU cores (Intel(R) Xeon(R) Processor), not counting earlier runs of it.
The bands nearest the Fermi level, in eV from it, for the up spin:
Γ: -0.72 -0.71 -0.64 -0.54 -0.43 -0.36 -0.28 -0.25 0.28 0.34 0.37 0.64 0.69 0.72 1.23 1.35
X: -0.84 -0.83 -0.78 -0.74 -0.71 -0.60 -0.15 -0.07 -0.06 0.03 0.18 0.24 0.60 0.65 0.84 0.93
Y: -0.91 -0.89 -0.87 -0.80 -0.77 -0.62 -0.46 -0.41 -0.20 0.23 0.27 0.60 0.66 0.74 1.24 1.62
Z: -0.77 -0.73 -0.70 -0.55 -0.37 -0.30 -0.28 -0.25 -0.13 0.30 0.36 0.65 0.68 0.71 1.20 1.32
R_2: -1.06 -1.03 -0.85 -0.76 -0.67 -0.63 -0.50 -0.48 -0.25 -0.19 0.37 0.47 0.51 0.58 0.70 0.85
T_2: -0.88 -0.82 -0.81 -0.79 -0.74 -0.56 -0.52 -0.49 -0.18 0.22 0.28 0.58 0.66 0.73 1.33 1.62
U_2: -0.86 -0.82 -0.79 -0.74 -0.64 -0.51 -0.27 -0.17 -0.07 -0.02 0.21 0.25 0.70 0.71 0.78 0.89
V_2: -1.00 -0.93 -0.86 -0.81 -0.78 -0.60 -0.50 -0.47 -0.26 -0.19 0.38 0.47 0.51 0.58 0.72 0.87
0.1 of the way from Γ to X: -0.73 -0.71 -0.66 -0.55 -0.43 -0.38 -0.29 -0.25 0.24 0.34 0.39 0.61 0.67 0.72 1.24 1.35
0.2 of the way from Γ to X: -0.74 -0.71 -0.70 -0.56 -0.44 -0.42 -0.31 -0.23 0.18 0.33 0.42 0.53 0.65 0.72 1.25 1.36
0.3 of the way from Γ to X: -0.79 -0.76 -0.68 -0.57 -0.47 -0.44 -0.35 -0.20 0.12 0.28 0.42 0.48 0.62 0.72 1.27 1.37
0.4 of the way from Γ to X: -0.82 -0.77 -0.68 -0.56 -0.52 -0.46 -0.39 -0.16 0.06 0.21 0.37 0.49 0.60 0.71 1.29 1.39
0.5 of the way from Γ to X: -0.85 -0.79 -0.73 -0.56 -0.51 -0.48 -0.44 -0.13 0.01 0.15 0.33 0.47 0.61 0.71 1.27 1.31
0.6 of the way from Γ to X: -0.89 -0.86 -0.74 -0.58 -0.54 -0.50 -0.41 -0.10 -0.02 0.10 0.28 0.43 0.62 0.72 1.05 1.25
0.7 of the way from Γ to X: -0.90 -0.88 -0.74 -0.62 -0.59 -0.54 -0.34 -0.08 -0.04 0.09 0.23 0.38 0.61 0.74 0.87 1.17
0.8 of the way from Γ to X: -0.91 -0.86 -0.74 -0.66 -0.64 -0.58 -0.26 -0.08 -0.05 0.07 0.18 0.32 0.60 0.74 0.78 1.06
0.9 of the way from Γ to X: -0.89 -0.83 -0.76 -0.71 -0.70 -0.59 -0.19 -0.07 -0.05 0.05 0.17 0.27 0.60 0.67 0.81 0.98
0.1 of the way from Y to Γ: -0.92 -0.89 -0.85 -0.78 -0.74 -0.61 -0.50 -0.35 -0.20 0.23 0.27 0.61 0.67 0.74 1.25 1.55
0.2 of the way from Y to Γ: -0.93 -0.88 -0.81 -0.74 -0.69 -0.61 -0.54 -0.26 -0.21 0.24 0.28 0.62 0.67 0.74 1.28 1.43
0.3 of the way from Y to Γ: -0.93 -0.86 -0.78 -0.68 -0.63 -0.61 -0.56 -0.26 -0.12 0.26 0.29 0.64 0.68 0.75 1.29 1.34
0.4 of the way from Y to Γ: -0.90 -0.83 -0.76 -0.64 -0.60 -0.56 -0.55 -0.29 -0.01 0.28 0.30 0.66 0.69 0.76 1.16 1.40
0.5 of the way from Y to Γ: -0.87 -0.81 -0.76 -0.63 -0.54 -0.53 -0.50 -0.32 0.08 0.29 0.32 0.67 0.70 0.80 1.04 1.48
0.6 of the way from Y to Γ: -0.83 -0.78 -0.76 -0.61 -0.51 -0.46 -0.44 -0.35 0.16 0.31 0.34 0.68 0.70 0.88 0.93 1.48
0.7 of the way from Y to Γ: -0.79 -0.76 -0.75 -0.59 -0.45 -0.41 -0.38 -0.37 0.22 0.33 0.35 0.67 0.71 0.82 1.00 1.41
0.8 of the way from Y to Γ: -0.76 -0.74 -0.70 -0.57 -0.41 -0.39 -0.36 -0.31 0.25 0.34 0.35 0.67 0.71 0.75 1.12 1.36
0.9 of the way from Y to Γ: -0.73 -0.72 -0.66 -0.55 -0.42 -0.37 -0.30 -0.27 0.27 0.34 0.37 0.65 0.69 0.72 1.21 1.35
0.1 of the way from Γ to Z: -0.72 -0.71 -0.64 -0.54 -0.43 -0.36 -0.28 -0.25 0.27 0.34 0.37 0.64 0.69 0.72 1.23 1.35
0.2 of the way from Γ to Z: -0.73 -0.71 -0.65 -0.54 -0.42 -0.36 -0.28 -0.25 0.25 0.34 0.36 0.64 0.68 0.72 1.23 1.34
0.3 of the way from Γ to Z: -0.73 -0.71 -0.67 -0.54 -0.41 -0.36 -0.28 -0.25 0.21 0.32 0.36 0.64 0.68 0.72 1.22 1.33
0.4 of the way from Γ to Z: -0.73 -0.71 -0.69 -0.54 -0.40 -0.36 -0.28 -0.25 0.16 0.31 0.36 0.64 0.68 0.72 1.22 1.33
0.5 of the way from Γ to Z: -0.73 -0.71 -0.71 -0.55 -0.39 -0.36 -0.28 -0.25 0.10 0.30 0.36 0.64 0.68 0.72 1.21 1.32
0.6 of the way from Γ to Z: -0.74 -0.72 -0.71 -0.55 -0.37 -0.36 -0.28 -0.25 0.03 0.30 0.36 0.64 0.68 0.72 1.21 1.32
0.7 of the way from Γ to Z: -0.76 -0.73 -0.70 -0.55 -0.36 -0.35 -0.28 -0.25 -0.03 0.30 0.36 0.65 0.68 0.71 1.20 1.32
0.8 of the way from Γ to Z: -0.77 -0.73 -0.70 -0.55 -0.36 -0.33 -0.28 -0.25 -0.08 0.30 0.36 0.65 0.68 0.71 1.20 1.32
0.9 of the way from Γ to Z: -0.77 -0.73 -0.70 -0.55 -0.36 -0.31 -0.28 -0.25 -0.12 0.30 0.36 0.65 0.68 0.71 1.20 1.32
0.1 of the way from R_2 to Γ: -1.04 -1.02 -0.85 -0.76 -0.70 -0.62 -0.49 -0.45 -0.25 -0.18 0.38 0.47 0.53 0.59 0.71 0.85
0.2 of the way from R_2 to Γ: -1.00 -0.98 -0.84 -0.77 -0.74 -0.59 -0.47 -0.39 -0.23 -0.15 0.39 0.47 0.55 0.61 0.72 0.88
0.3 of the way from R_2 to Γ: -0.97 -0.92 -0.81 -0.79 -0.75 -0.56 -0.45 -0.34 -0.17 -0.11 0.42 0.48 0.58 0.64 0.76 0.94
0.4 of the way from R_2 to Γ: -0.93 -0.85 -0.83 -0.77 -0.73 -0.55 -0.42 -0.33 -0.08 -0.03 0.43 0.50 0.59 0.66 0.78 1.06
0.5 of the way from R_2 to Γ: -0.89 -0.82 -0.76 -0.75 -0.68 -0.53 -0.41 -0.32 -0.01 0.09 0.45 0.52 0.60 0.72 0.78 1.24
0.6 of the way from R_2 to Γ: -0.84 -0.78 -0.75 -0.70 -0.61 -0.51 -0.40 -0.31 0.06 0.19 0.46 0.54 0.61 0.74 0.85 1.37
0.7 of the way from R_2 to Γ: -0.80 -0.75 -0.74 -0.65 -0.53 -0.46 -0.39 -0.30 0.12 0.26 0.46 0.56 0.64 0.73 0.99 1.38
0.8 of the way from R_2 to Γ: -0.77 -0.74 -0.72 -0.60 -0.45 -0.42 -0.37 -0.28 0.18 0.32 0.43 0.60 0.66 0.72 1.12 1.36
0.9 of the way from R_2 to Γ: -0.73 -0.72 -0.67 -0.56 -0.43 -0.38 -0.31 -0.26 0.24 0.35 0.39 0.63 0.68 0.72 1.21 1.35
0.1 of the way from Γ to T_2: -0.73 -0.72 -0.66 -0.55 -0.43 -0.37 -0.30 -0.27 0.27 0.34 0.37 0.65 0.69 0.72 1.21 1.35
0.2 of the way from Γ to T_2: -0.75 -0.74 -0.71 -0.57 -0.43 -0.39 -0.36 -0.31 0.25 0.33 0.36 0.67 0.71 0.74 1.13 1.37
0.3 of the way from Γ to T_2: -0.80 -0.76 -0.75 -0.60 -0.45 -0.41 -0.41 -0.38 0.21 0.32 0.35 0.67 0.71 0.82 1.02 1.42
0.4 of the way from Γ to T_2: -0.82 -0.78 -0.74 -0.63 -0.48 -0.45 -0.45 -0.42 0.15 0.30 0.34 0.68 0.70 0.90 0.94 1.49
0.5 of the way from Γ to T_2: -0.85 -0.81 -0.71 -0.64 -0.53 -0.50 -0.49 -0.44 0.07 0.29 0.33 0.67 0.70 0.83 1.04 1.51
0.6 of the way from Γ to T_2: -0.88 -0.83 -0.69 -0.65 -0.60 -0.55 -0.49 -0.46 -0.01 0.27 0.31 0.65 0.69 0.78 1.16 1.45
0.7 of the way from Γ to T_2: -0.90 -0.86 -0.70 -0.68 -0.65 -0.59 -0.49 -0.46 -0.08 0.26 0.29 0.63 0.68 0.75 1.29 1.40
0.8 of the way from Γ to T_2: -0.89 -0.88 -0.74 -0.71 -0.69 -0.59 -0.51 -0.46 -0.14 0.24 0.28 0.61 0.67 0.73 1.35 1.43
0.9 of the way from Γ to T_2: -0.88 -0.85 -0.79 -0.76 -0.73 -0.57 -0.52 -0.47 -0.17 0.23 0.28 0.59 0.66 0.73 1.33 1.55
0.1 of the way from U_2 to Γ: -0.91 -0.83 -0.74 -0.71 -0.64 -0.51 -0.30 -0.14 -0.07 -0.01 0.19 0.28 0.69 0.72 0.77 0.94
0.2 of the way from U_2 to Γ: -0.92 -0.86 -0.69 -0.66 -0.63 -0.52 -0.35 -0.10 -0.05 -0.01 0.17 0.33 0.68 0.71 0.83 1.04
0.3 of the way from U_2 to Γ: -0.92 -0.86 -0.68 -0.61 -0.58 -0.52 -0.40 -0.10 -0.03 0.01 0.16 0.39 0.65 0.72 0.94 1.15
0.4 of the way from U_2 to Γ: -0.90 -0.85 -0.69 -0.57 -0.55 -0.50 -0.44 -0.11 0.00 0.07 0.18 0.44 0.61 0.73 1.11 1.24
0.5 of the way from U_2 to Γ: -0.83 -0.80 -0.70 -0.57 -0.54 -0.48 -0.42 -0.13 0.04 0.12 0.24 0.48 0.58 0.73 1.27 1.34
0.6 of the way from U_2 to Γ: -0.80 -0.77 -0.68 -0.58 -0.52 -0.45 -0.39 -0.17 0.09 0.18 0.32 0.49 0.58 0.74 1.29 1.41
0.7 of the way from U_2 to Γ: -0.77 -0.75 -0.70 -0.58 -0.48 -0.43 -0.35 -0.20 0.15 0.24 0.41 0.47 0.60 0.74 1.28 1.38
0.8 of the way from U_2 to Γ: -0.74 -0.72 -0.69 -0.56 -0.44 -0.41 -0.31 -0.23 0.21 0.30 0.41 0.53 0.64 0.73 1.26 1.37
0.9 of the way from U_2 to Γ: -0.73 -0.71 -0.65 -0.55 -0.43 -0.38 -0.29 -0.25 0.25 0.34 0.38 0.61 0.67 0.72 1.24 1.36
0.1 of the way from Γ to V_2: -0.74 -0.71 -0.67 -0.56 -0.43 -0.39 -0.31 -0.26 0.25 0.33 0.39 0.62 0.68 0.73 1.22 1.35
0.2 of the way from Γ to V_2: -0.78 -0.75 -0.71 -0.59 -0.47 -0.42 -0.36 -0.28 0.20 0.30 0.41 0.57 0.65 0.74 1.13 1.40
0.3 of the way from Γ to V_2: -0.85 -0.80 -0.72 -0.61 -0.55 -0.47 -0.39 -0.31 0.14 0.25 0.44 0.53 0.61 0.75 0.99 1.46
0.4 of the way from Γ to V_2: -0.91 -0.82 -0.77 -0.64 -0.61 -0.53 -0.39 -0.32 0.07 0.17 0.47 0.49 0.57 0.76 0.85 1.45
0.5 of the way from Γ to V_2: -0.94 -0.85 -0.82 -0.70 -0.66 -0.54 -0.39 -0.33 0.00 0.07 0.47 0.50 0.54 0.72 0.80 1.23
0.6 of the way from Γ to V_2: -0.95 -0.91 -0.85 -0.75 -0.71 -0.54 -0.40 -0.34 -0.11 -0.02 0.46 0.49 0.53 0.67 0.80 1.04
0.7 of the way from Γ to V_2: -1.00 -0.93 -0.88 -0.77 -0.74 -0.54 -0.43 -0.35 -0.23 -0.09 0.44 0.47 0.54 0.63 0.78 0.93
0.8 of the way from Γ to V_2: -1.02 -0.95 -0.88 -0.81 -0.73 -0.56 -0.48 -0.40 -0.27 -0.14 0.41 0.47 0.54 0.60 0.75 0.89
0.9 of the way from Γ to V_2: -1.01 -0.93 -0.86 -0.83 -0.75 -0.59 -0.50 -0.45 -0.27 -0.18 0.39 0.47 0.52 0.59 0.73 0.87
The bands nearest the Fermi level, in eV from it, for the down spin:
Γ: -0.93 -0.87 -0.81 -0.66 -0.63 -0.38 -0.32 -0.28 0.11 0.41 0.54 0.65 1.13 1.43 1.45 1.72
X: -1.33 -1.27 -1.12 -1.08 -0.98 -0.95 -0.76 -0.70 -0.54 -0.48 0.01 0.07 1.59 1.60 1.61 1.64
Y: -1.24 -1.20 -0.98 -0.88 -0.82 -0.68 -0.53 -0.49 -0.40 -0.37 0.62 0.80 1.01 1.02 1.10 1.16
Z: -0.89 -0.85 -0.83 -0.69 -0.65 -0.61 -0.39 -0.33 -0.28 0.42 0.51 0.67 1.32 1.41 1.48 1.80
R_2: -1.46 -1.40 -1.36 -1.32 -1.10 -1.08 -1.02 -1.00 -0.77 -0.76 -0.47 -0.37 1.49 1.54 1.62 1.71
T_2: -1.28 -1.23 -0.88 -0.84 -0.75 -0.54 -0.51 -0.49 -0.47 -0.40 0.62 0.80 1.00 1.04 1.14 1.17
U_2: -1.42 -1.38 -1.17 -1.10 -0.80 -0.77 -0.74 -0.67 -0.61 -0.50 -0.09 -0.06 1.59 1.61 1.64 1.68
V_2: -1.46 -1.44 -1.34 -1.25 -1.09 -1.08 -1.04 -0.97 -0.84 -0.73 -0.48 -0.43 1.49 1.54 1.63 1.73
0.1 of the way from Γ to X: -0.93 -0.88 -0.82 -0.68 -0.62 -0.41 -0.35 -0.29 0.10 0.25 0.58 0.73 1.13 1.43 1.46 1.70
0.2 of the way from Γ to X: -0.93 -0.89 -0.86 -0.76 -0.61 -0.47 -0.45 -0.31 -0.07 0.15 0.56 0.88 1.10 1.43 1.47 1.62
0.3 of the way from Γ to X: -0.98 -0.92 -0.88 -0.86 -0.61 -0.57 -0.56 -0.40 -0.34 0.13 0.53 0.96 1.01 1.43 1.50 1.54
0.4 of the way from Γ to X: -1.05 -0.96 -0.93 -0.86 -0.76 -0.71 -0.66 -0.56 -0.37 0.10 0.48 0.69 1.11 1.44 1.51 1.53
0.5 of the way from Γ to X: -1.14 -1.05 -1.00 -0.93 -0.87 -0.82 -0.75 -0.53 -0.39 0.04 0.32 0.43 1.22 1.46 1.53 1.55
0.6 of the way from Γ to X: -1.18 -1.11 -1.05 -0.95 -0.91 -0.88 -0.77 -0.54 -0.36 -0.08 -0.04 0.36 1.31 1.48 1.56 1.57
0.7 of the way from Γ to X: -1.22 -1.14 -1.07 -0.97 -0.96 -0.86 -0.74 -0.58 -0.48 -0.28 -0.15 0.29 1.41 1.51 1.58 1.60
0.8 of the way from Γ to X: -1.26 -1.21 -1.08 -1.03 -0.95 -0.85 -0.81 -0.68 -0.62 -0.28 -0.17 0.22 1.50 1.55 1.60 1.62
0.9 of the way from Γ to X: -1.31 -1.27 -1.11 -1.08 -0.97 -0.94 -0.79 -0.68 -0.61 -0.40 -0.07 0.14 1.56 1.58 1.61 1.64
0.1 of the way from Y to Γ: -1.25 -1.19 -0.98 -0.91 -0.80 -0.68 -0.56 -0.50 -0.39 -0.33 0.61 0.80 1.02 1.03 1.11 1.18
0.2 of the way from Y to Γ: -1.25 -1.18 -0.98 -0.94 -0.76 -0.68 -0.62 -0.51 -0.39 -0.24 0.59 0.79 1.04 1.06 1.14 1.24
0.3 of the way from Y to Γ: -1.22 -1.15 -0.99 -0.95 -0.72 -0.69 -0.63 -0.52 -0.39 -0.16 0.55 0.77 1.08 1.11 1.18 1.32
0.4 of the way from Y to Γ: -1.16 -1.10 -1.01 -0.93 -0.73 -0.68 -0.62 -0.51 -0.38 -0.07 0.52 0.74 1.11 1.17 1.23 1.42
0.5 of the way from Y to Γ: -1.06 -1.00 -0.90 -0.85 -0.74 -0.62 -0.60 -0.48 -0.38 0.00 0.49 0.72 1.14 1.23 1.28 1.53
0.6 of the way from Y to Γ: -1.00 -0.97 -0.83 -0.73 -0.69 -0.62 -0.44 -0.39 -0.37 0.06 0.46 0.69 1.16 1.29 1.34 1.65
0.7 of the way from Y to Γ: -0.94 -0.92 -0.84 -0.68 -0.64 -0.57 -0.40 -0.37 -0.08 0.12 0.44 0.67 1.16 1.35 1.39 1.76
0.8 of the way from Y to Γ: -0.91 -0.87 -0.86 -0.66 -0.65 -0.43 -0.38 -0.35 0.07 0.28 0.43 0.65 1.16 1.39 1.42 1.78
0.9 of the way from Y to Γ: -0.91 -0.88 -0.82 -0.65 -0.63 -0.38 -0.33 -0.32 0.10 0.42 0.47 0.65 1.14 1.42 1.44 1.74
0.1 of the way from Γ to Z: -0.93 -0.87 -0.81 -0.66 -0.63 -0.38 -0.32 -0.28 0.09 0.41 0.54 0.65 1.14 1.43 1.45 1.72
0.2 of the way from Γ to Z: -0.91 -0.87 -0.81 -0.65 -0.63 -0.38 -0.32 -0.28 0.05 0.41 0.54 0.65 1.17 1.43 1.46 1.73
0.3 of the way from Γ to Z: -0.90 -0.87 -0.81 -0.65 -0.63 -0.38 -0.32 -0.28 -0.03 0.41 0.53 0.65 1.20 1.42 1.46 1.74
0.4 of the way from Γ to Z: -0.89 -0.87 -0.81 -0.65 -0.63 -0.39 -0.32 -0.28 -0.12 0.41 0.52 0.65 1.23 1.42 1.47 1.75
0.5 of the way from Γ to Z: -0.89 -0.86 -0.82 -0.65 -0.63 -0.39 -0.32 -0.28 -0.23 0.41 0.52 0.65 1.26 1.42 1.47 1.76
0.6 of the way from Γ to Z: -0.89 -0.85 -0.82 -0.65 -0.63 -0.39 -0.34 -0.32 -0.28 0.42 0.52 0.66 1.28 1.41 1.48 1.77
0.7 of the way from Γ to Z: -0.90 -0.85 -0.82 -0.65 -0.62 -0.46 -0.39 -0.33 -0.28 0.42 0.51 0.66 1.30 1.41 1.48 1.78
0.8 of the way from Γ to Z: -0.90 -0.85 -0.82 -0.65 -0.62 -0.56 -0.39 -0.33 -0.28 0.42 0.51 0.67 1.31 1.41 1.48 1.79
0.9 of the way from Γ to Z: -0.90 -0.85 -0.82 -0.66 -0.64 -0.61 -0.39 -0.33 -0.28 0.42 0.51 0.67 1.32 1.41 1.48 1.80
0.1 of the way from R_2 to Γ: -1.45 -1.34 -1.30 -1.20 -1.09 -1.06 -1.03 -0.98 -0.81 -0.72 -0.46 -0.36 1.45 1.53 1.59 1.71
0.2 of the way from R_2 to Γ: -1.41 -1.32 -1.24 -1.10 -1.08 -1.02 -0.97 -0.89 -0.78 -0.70 -0.43 -0.32 1.36 1.51 1.55 1.67
0.3 of the way from R_2 to Γ: -1.27 -1.22 -1.21 -1.09 -1.05 -0.96 -0.91 -0.90 -0.71 -0.50 -0.40 -0.24 1.26 1.46 1.51 1.62
0.4 of the way from R_2 to Γ: -1.22 -1.14 -1.10 -1.07 -0.98 -0.93 -0.90 -0.83 -0.71 -0.42 -0.17 -0.12 1.21 1.39 1.47 1.58
0.5 of the way from R_2 to Γ: -1.17 -1.10 -1.06 -0.98 -0.94 -0.89 -0.81 -0.74 -0.65 -0.42 -0.01 0.18 1.22 1.29 1.44 1.55
0.6 of the way from R_2 to Γ: -1.11 -1.00 -0.95 -0.92 -0.83 -0.77 -0.71 -0.62 -0.51 -0.32 0.10 0.53 1.18 1.27 1.43 1.53
0.7 of the way from R_2 to Γ: -1.07 -0.92 -0.86 -0.84 -0.75 -0.67 -0.57 -0.44 -0.36 -0.10 0.22 0.84 1.07 1.32 1.43 1.54
0.8 of the way from R_2 to Γ: -0.96 -0.90 -0.87 -0.74 -0.65 -0.54 -0.47 -0.36 -0.06 0.06 0.37 0.88 1.10 1.38 1.44 1.61
0.9 of the way from R_2 to Γ: -0.92 -0.88 -0.84 -0.68 -0.64 -0.41 -0.38 -0.31 0.09 0.24 0.52 0.74 1.14 1.42 1.45 1.71
0.1 of the way from Γ to T_2: -0.92 -0.88 -0.82 -0.65 -0.64 -0.38 -0.33 -0.32 0.09 0.42 0.48 0.65 1.14 1.42 1.44 1.74
0.2 of the way from Γ to T_2: -0.92 -0.88 -0.86 -0.67 -0.64 -0.43 -0.38 -0.35 0.01 0.32 0.43 0.66 1.17 1.40 1.42 1.80
0.3 of the way from Γ to T_2: -0.95 -0.92 -0.84 -0.72 -0.63 -0.56 -0.40 -0.38 -0.16 0.16 0.44 0.68 1.19 1.36 1.38 1.76
0.4 of the way from Γ to T_2: -1.01 -0.97 -0.81 -0.77 -0.66 -0.61 -0.46 -0.43 -0.38 0.05 0.46 0.70 1.19 1.30 1.33 1.65
0.5 of the way from Γ to T_2: -1.09 -1.01 -0.94 -0.74 -0.73 -0.67 -0.60 -0.49 -0.38 -0.05 0.49 0.72 1.18 1.24 1.29 1.53
0.6 of the way from Γ to T_2: -1.19 -1.16 -1.00 -0.82 -0.69 -0.66 -0.60 -0.53 -0.38 -0.14 0.52 0.74 1.15 1.18 1.24 1.42
0.7 of the way from Γ to T_2: -1.30 -1.22 -0.98 -0.83 -0.68 -0.63 -0.60 -0.53 -0.39 -0.24 0.55 0.76 1.10 1.13 1.21 1.32
0.8 of the way from Γ to T_2: -1.34 -1.25 -0.94 -0.82 -0.70 -0.61 -0.56 -0.51 -0.39 -0.33 0.59 0.78 1.05 1.08 1.17 1.24
0.9 of the way from Γ to T_2: -1.30 -1.24 -0.91 -0.82 -0.73 -0.56 -0.54 -0.50 -0.41 -0.39 0.61 0.79 1.02 1.05 1.15 1.19
0.1 of the way from U_2 to Γ: -1.35 -1.33 -1.18 -1.09 -0.82 -0.78 -0.75 -0.66 -0.62 -0.46 -0.18 0.03 1.56 1.60 1.64 1.67
0.2 of the way from U_2 to Γ: -1.30 -1.21 -1.12 -0.97 -0.89 -0.81 -0.73 -0.64 -0.62 -0.36 -0.27 0.12 1.52 1.53 1.63 1.66
0.3 of the way from U_2 to Γ: -1.22 -1.17 -1.08 -0.98 -0.84 -0.82 -0.65 -0.62 -0.48 -0.35 -0.24 0.21 1.44 1.48 1.61 1.64
0.4 of the way from U_2 to Γ: -1.16 -1.08 -1.06 -1.01 -0.87 -0.79 -0.69 -0.62 -0.39 -0.16 -0.05 0.31 1.33 1.45 1.58 1.62
0.5 of the way from U_2 to Γ: -1.12 -1.08 -1.01 -0.93 -0.85 -0.77 -0.72 -0.64 -0.39 -0.05 0.32 0.40 1.23 1.43 1.56 1.59
0.6 of the way from U_2 to Γ: -1.02 -0.96 -0.93 -0.83 -0.79 -0.69 -0.65 -0.63 -0.36 0.03 0.46 0.69 1.12 1.42 1.54 1.57
0.7 of the way from U_2 to Γ: -0.97 -0.91 -0.87 -0.85 -0.66 -0.58 -0.56 -0.39 -0.33 0.09 0.52 0.97 1.01 1.42 1.51 1.57
0.8 of the way from U_2 to Γ: -0.92 -0.89 -0.87 -0.75 -0.64 -0.47 -0.45 -0.31 -0.08 0.13 0.56 0.88 1.11 1.42 1.48 1.63
0.9 of the way from U_2 to Γ: -0.93 -0.88 -0.83 -0.68 -0.63 -0.41 -0.35 -0.29 0.09 0.25 0.57 0.74 1.14 1.43 1.46 1.70
0.1 of the way from Γ to V_2: -0.91 -0.89 -0.83 -0.68 -0.64 -0.41 -0.37 -0.32 0.10 0.25 0.51 0.74 1.14 1.42 1.46 1.71
0.2 of the way from Γ to V_2: -0.96 -0.89 -0.84 -0.75 -0.67 -0.54 -0.47 -0.38 -0.06 0.08 0.35 0.88 1.09 1.38 1.46 1.60
0.3 of the way from Γ to V_2: -1.05 -0.91 -0.86 -0.81 -0.74 -0.70 -0.57 -0.46 -0.36 -0.08 0.21 0.85 1.06 1.34 1.45 1.52
0.4 of the way from Γ to V_2: -1.10 -1.01 -0.96 -0.95 -0.79 -0.76 -0.75 -0.59 -0.52 -0.35 0.11 0.54 1.16 1.28 1.46 1.50
0.5 of the way from Γ to V_2: -1.16 -1.11 -1.03 -1.01 -0.96 -0.89 -0.78 -0.69 -0.60 -0.53 0.01 0.19 1.20 1.30 1.48 1.52
0.6 of the way from Γ to V_2: -1.23 -1.16 -1.11 -1.04 -0.99 -0.95 -0.89 -0.80 -0.67 -0.51 -0.17 -0.09 1.20 1.39 1.51 1.55
0.7 of the way from Γ to V_2: -1.30 -1.23 -1.15 -1.09 -1.05 -0.98 -0.93 -0.91 -0.68 -0.50 -0.47 -0.21 1.25 1.46 1.55 1.60
0.8 of the way from Γ to V_2: -1.37 -1.32 -1.19 -1.09 -1.06 -1.02 -1.00 -0.94 -0.79 -0.67 -0.49 -0.32 1.34 1.50 1.59 1.66
0.9 of the way from Γ to V_2: -1.42 -1.34 -1.25 -1.18 -1.09 -1.07 -1.03 -0.95 -0.88 -0.71 -0.48 -0.40 1.44 1.53 1.62 1.72
The density of states per eV and atom, smeared by 0.1 eV, against the energy in eV from the Fermi level. An orbital's share counts only what lies in the atoms' spheres. Energies with no states are left out. Columns: total, V d, Sr d, Po p, up, down.
-5.6: 0.01 0.00 0.00 0.00 0.01 0.00
-5.4: 0.09 0.00 0.00 0.03 0.06 0.03
-5.2: 0.19 0.01 0.00 0.06 0.12 0.07
-5.0: 0.32 0.01 0.00 0.11 0.17 0.15
-4.8: 0.37 0.01 0.00 0.13 0.18 0.19
-4.6: 0.49 0.01 0.00 0.17 0.22 0.26
-4.4: 0.56 0.01 0.00 0.20 0.27 0.29
-4.2: 0.54 0.02 0.00 0.19 0.29 0.25
-4.0: 0.52 0.02 0.00 0.19 0.26 0.27
-3.8: 0.31 0.01 0.00 0.11 0.13 0.18
-3.6: 0.21 0.02 0.00 0.08 0.12 0.09
-3.4: 0.55 0.05 0.00 0.20 0.30 0.25
-3.2: 0.60 0.05 0.00 0.22 0.28 0.32
-3.0: 0.56 0.05 0.00 0.21 0.30 0.26
-2.8: 0.63 0.06 0.00 0.23 0.34 0.28
-2.6: 0.75 0.07 0.00 0.28 0.37 0.39
-2.4: 0.78 0.08 0.01 0.28 0.42 0.35
-2.2: 0.75 0.08 0.01 0.27 0.41 0.35
-2.0: 1.01 0.10 0.01 0.36 0.51 0.49
-1.8: 1.02 0.14 0.01 0.36 0.58 0.44
-1.6: 1.06 0.19 0.01 0.36 0.63 0.43
-1.4: 1.16 0.21 0.02 0.40 0.63 0.52
-1.2: 1.30 0.22 0.03 0.45 0.73 0.57
-1.0: 1.45 0.25 0.04 0.51 0.81 0.65
-0.8: 1.34 0.29 0.03 0.45 0.74 0.60
-0.6: 0.99 0.22 0.02 0.34 0.53 0.46
-0.4: 0.78 0.19 0.01 0.28 0.42 0.36
-0.2: 0.51 0.17 0.01 0.16 0.32 0.19
0.0: 0.30 0.12 0.00 0.08 0.22 0.08
0.2: 0.25 0.10 0.00 0.07 0.19 0.06
0.4: 0.36 0.17 0.00 0.08 0.30 0.06
0.6: 0.53 0.28 0.00 0.10 0.44 0.09
0.8: 0.35 0.18 0.00 0.07 0.31 0.04
1.0: 0.24 0.10 0.00 0.06 0.17 0.07
1.2: 0.38 0.18 0.00 0.06 0.15 0.23
1.4: 0.59 0.29 0.00 0.08 0.26 0.33
1.6: 0.52 0.26 0.00 0.08 0.22 0.30
1.8: 0.53 0.26 0.01 0.08 0.29 0.24
2.0: 0.56 0.28 0.01 0.07 0.27 0.29
2.2: 0.70 0.35 0.02 0.09 0.31 0.39
2.4: 0.86 0.42 0.03 0.12 0.34 0.52
2.6: 0.92 0.46 0.04 0.10 0.24 0.68
2.8: 0.79 0.39 0.04 0.07 0.14 0.66
3.0: 0.78 0.35 0.06 0.07 0.13 0.65
3.2: 0.76 0.26 0.08 0.09 0.22 0.54
3.4: 0.65 0.14 0.10 0.07 0.28 0.37
3.6: 0.71 0.09 0.13 0.07 0.38 0.33
3.8: 0.79 0.08 0.16 0.06 0.38 0.41
4.0: 0.82 0.07 0.19 0.06 0.38 0.44
4.2: 0.76 0.05 0.19 0.04 0.35 0.40
4.4: 0.92 0.04 0.26 0.05 0.47 0.45
4.6: 1.00 0.04 0.33 0.05 0.49 0.51
4.8: 1.15 0.04 0.41 0.06 0.57 0.58
5.0: 1.30 0.03 0.51 0.07 0.64 0.66
5.2: 1.29 0.03 0.53 0.08 0.63 0.66
5.4: 1.03 0.03 0.41 0.07 0.50 0.53
5.6: 0.76 0.02 0.27 0.04 0.40 0.35

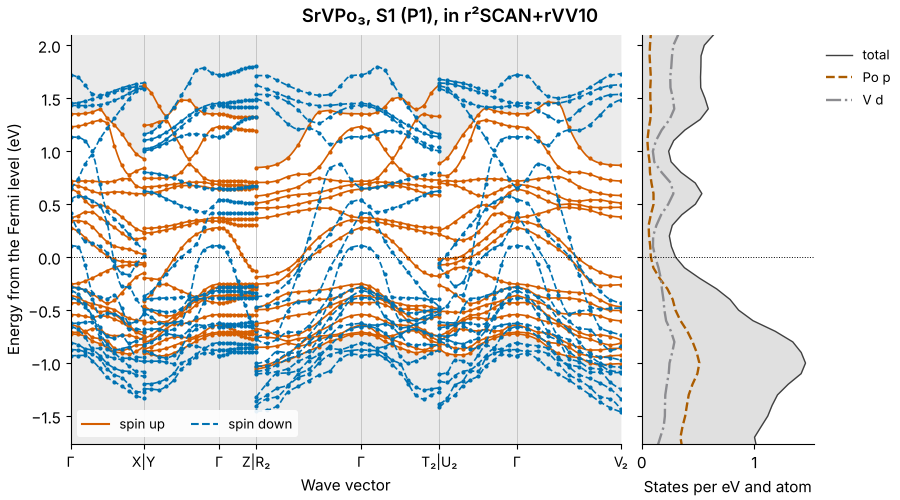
Bands and density of states of S1, in its cell of 20 atoms. It is a metal. Dots are calculated levels and lines join them in order of energy; only 16 bands round the Fermi level were kept for each spin, and any others lie in the grey areas.

S11, an ordered state, has 60 atoms in the cell that was calculated.
Its relaxation, from the learned potential's structure, with the volume in Å³/atom, the pressure in GPa, the largest force in eV/Å and the energy in meV/atom above the last step's:
32.654 +0.88 1.646 +50.93
32.005 +1.48 1.421 +52.86
32.713 +0.69 1.521 +40.12
32.795 +0.41 1.048 +33.89
32.795 +0.42 1.048 +33.89
33.456 -0.06 1.145 +36.60
32.925 +0.24 0.772 +31.24
32.944 +0.06 0.587 +27.26
32.934 +0.04 0.654 +19.63
32.934 +0.04 0.653 +19.63
32.283 +0.61 0.540 +22.05
32.898 +0.13 0.608 +15.99
32.913 +0.07 0.990 +15.13
32.913 +0.09 1.026 +26.79
32.259 +0.70 0.744 +29.10
33.009 +0.04 0.900 +23.97
32.970 +0.04 0.794 +22.32
32.937 -0.05 0.577 +21.36
32.807 -0.07 0.573 +18.65
32.747 -0.08 0.449 +17.03
32.733 -0.01 0.397 +15.43
32.772 +0.04 0.388 +15.22
32.828 +0.18 0.775 +8.47
32.818 -0.03 0.545 +14.08
32.828 +0.26 0.773 -2.10
32.176 +0.89 0.723 0.00
The relaxation didn't finish. Its last structure:
P1; a 9.530, b 14.501, c 15.030, α 89.8, β 89.8, γ 71.5
Sr 0.187 0.899 0.190
Sr 0.669 0.904 0.197
Sr 0.334 0.062 0.814
Sr 0.522 0.728 0.831
Sr 0.506 0.226 0.196
Sr 0.016 0.228 0.194
Sr 0.673 0.397 0.829
Sr 0.850 0.060 0.823
Sr 0.851 0.563 0.196
Sr 0.351 0.563 0.193
Sr 0.005 0.729 0.827
Sr 0.188 0.394 0.825
V 0.951 0.891 0.415
V 0.099 0.065 0.419
V 0.713 0.819 0.591
V 0.468 0.299 0.590
V 0.318 0.397 0.435
V 0.592 0.385 0.426
V 0.006 0.196 0.587
V 0.803 0.646 0.584
V 0.581 0.730 0.426
V 0.851 0.728 0.428
V 0.396 0.474 0.590
V 0.155 0.928 0.586
Po 0.929 0.895 0.015
Po 0.769 0.733 0.011
Po 0.294 0.066 0.571
Po 0.504 0.726 0.601
Po 0.516 0.215 0.429
Po 0.638 0.912 0.432
Po 0.524 0.728 0.243
Po 0.316 0.065 0.276
Po 0.678 0.896 0.755
Po 0.177 0.889 0.770
Po 0.597 0.064 0.010
Po 0.434 0.898 0.009
Po 0.262 0.233 0.010
Po 0.096 0.061 0.005
Po 0.696 0.380 0.599
Po 0.879 0.051 0.555
Po 0.825 0.546 0.429
Po 0.988 0.266 0.422
Po 0.878 0.053 0.285
Po 0.674 0.390 0.251
Po 0.005 0.232 0.767
Po 0.516 0.225 0.758
Po 0.934 0.399 0.011
Po 0.765 0.227 0.015
Po 0.599 0.558 0.011
Po 0.426 0.392 0.008
Po 0.020 0.741 0.571
Po 0.165 0.399 0.589
Po 0.254 0.859 0.420
Po 0.374 0.572 0.433
Po 0.191 0.402 0.272
Po 0.002 0.737 0.275
Po 0.348 0.561 0.753
Po 0.849 0.564 0.752
Po 0.263 0.726 0.008
Po 0.096 0.564 0.013
Sr has 9 Po at 3.29–4.05 Å; V has 4 to 6 Po at 2.66–3.11 Å; V–V contacts of 2.37–2.89 Å; Po–Po contacts of 3.16–3.23 Å.
By those neighbours, the Sr polyhedra share corners, edges and faces with one another and form sheets; the V polyhedra share corners, edges and faces with one another and form isolated groups and chains. All the bonds between cations and anions together form a three-dimensional network.

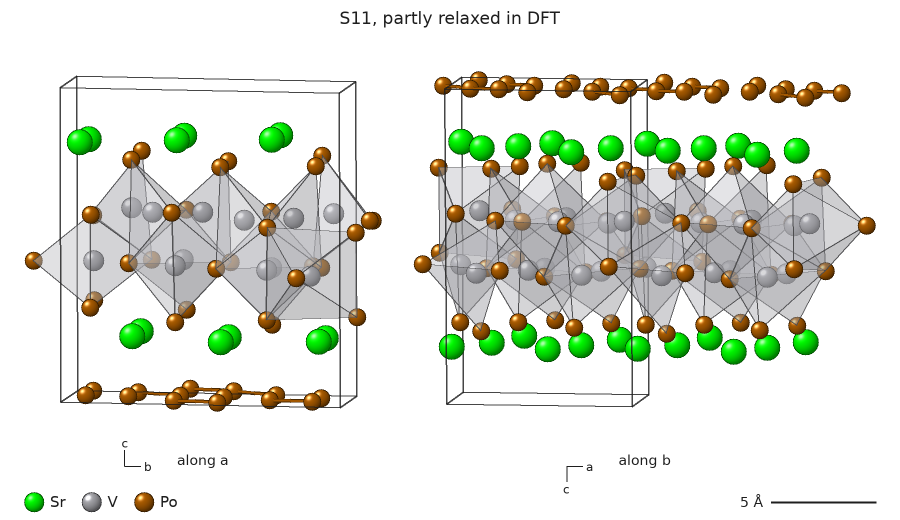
S11, partly relaxed in DFT, seen along a (left) and along b (right), with its conventional cell outlined. Polyhedra are drawn round V, and the bonds of Sr are left out.

Volume 32.83 Å³/atom. Energy +30.5 meV/atom above DFT's lowest, where the learned potential had +25.0 above its own lowest of these.
On the final k-mesh, 3×2×2, the largest force is 0.751 eV/Å.
It is a metal, with 0.230 states per eV and atom at the Fermi level (0.175 up and 0.055 down), whose weight in the atoms' spheres is 52% V d and 41% Po p.
The net moment's size is 12.27 μB for the 60 atoms, with V -1.53 to 2.15 and Po -0.32 to 0.01 in the atoms' spheres.
The relaxation and the bands in r²SCAN+rVV10 took 17009 s on 60 CPU cores (AMD EPYC), not counting earlier runs of it.
The density of states per eV and atom, smeared by 0.1 eV, against the energy in eV from the Fermi level. An orbital's share counts only what lies in the atoms' spheres. Energies with no states are left out. Columns: total, V d, Sr d, Po p, up, down.
-5.6: 0.03 0.00 0.00 0.01 0.01 0.01
-5.4: 0.06 0.00 0.00 0.02 0.03 0.03
-5.2: 0.15 0.00 0.00 0.06 0.09 0.06
-5.0: 0.26 0.00 0.00 0.10 0.16 0.10
-4.8: 0.32 0.01 0.00 0.11 0.16 0.17
-4.6: 0.39 0.01 0.00 0.13 0.22 0.17
-4.4: 0.43 0.01 0.00 0.15 0.22 0.21
-4.2: 0.60 0.02 0.00 0.22 0.28 0.32
-4.0: 0.57 0.02 0.00 0.21 0.27 0.30
-3.8: 0.70 0.03 0.00 0.25 0.35 0.35
-3.6: 0.78 0.03 0.00 0.28 0.39 0.39
-3.4: 0.72 0.04 0.00 0.26 0.36 0.36
-3.2: 0.69 0.04 0.00 0.26 0.34 0.34
-3.0: 0.74 0.05 0.01 0.28 0.39 0.35
-2.8: 0.80 0.07 0.01 0.29 0.42 0.39
-2.6: 0.75 0.07 0.01 0.27 0.38 0.37
-2.4: 0.82 0.09 0.01 0.30 0.44 0.39
-2.2: 1.04 0.12 0.02 0.39 0.54 0.51
-2.0: 1.19 0.14 0.02 0.45 0.62 0.57
-1.8: 1.19 0.15 0.02 0.45 0.61 0.58
-1.6: 1.12 0.17 0.03 0.42 0.59 0.54
-1.4: 1.14 0.22 0.03 0.40 0.61 0.53
-1.2: 0.99 0.20 0.02 0.34 0.52 0.47
-1.0: 0.88 0.22 0.02 0.29 0.44 0.44
-0.8: 0.79 0.22 0.01 0.25 0.44 0.35
-0.6: 0.69 0.24 0.01 0.19 0.41 0.29
-0.4: 0.64 0.24 0.01 0.17 0.36 0.27
-0.2: 0.40 0.17 0.00 0.09 0.27 0.13
0.0: 0.20 0.07 0.00 0.06 0.17 0.04
0.2: 0.19 0.03 0.00 0.08 0.13 0.06
0.4: 0.23 0.06 0.00 0.08 0.17 0.07
0.6: 0.43 0.20 0.01 0.08 0.30 0.13
0.8: 0.58 0.30 0.01 0.08 0.35 0.23
1.0: 0.59 0.30 0.01 0.08 0.32 0.27
1.2: 0.69 0.32 0.01 0.12 0.38 0.30
1.4: 0.54 0.28 0.01 0.08 0.31 0.24
1.6: 0.62 0.32 0.01 0.08 0.29 0.32
1.8: 0.78 0.37 0.01 0.14 0.36 0.42
2.0: 0.65 0.34 0.02 0.08 0.29 0.36
2.2: 0.75 0.37 0.02 0.10 0.29 0.46
2.4: 0.88 0.44 0.03 0.10 0.32 0.56
2.6: 0.78 0.36 0.05 0.08 0.29 0.49
2.8: 0.69 0.27 0.05 0.10 0.20 0.49
3.0: 0.55 0.19 0.05 0.05 0.14 0.41

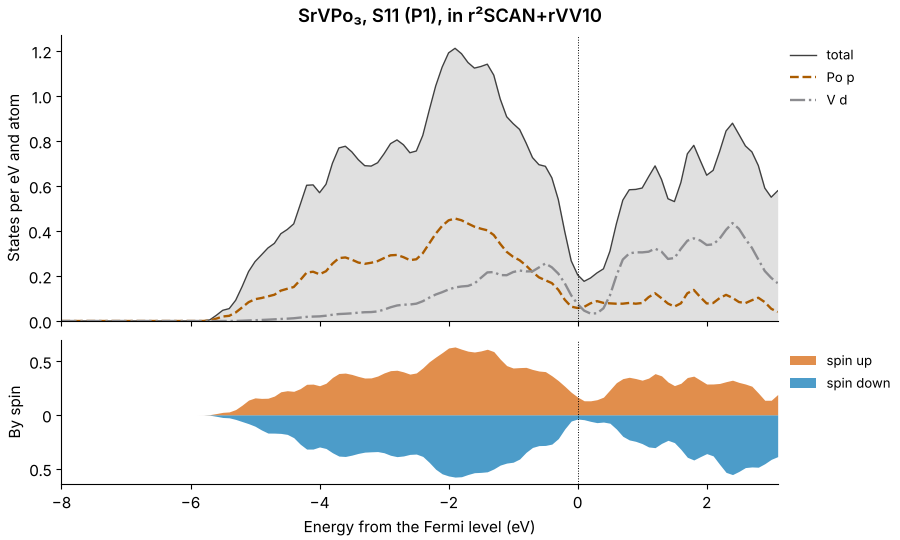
Density of states of S11, smeared by 0.1 eV. It is a metal. No bands along a path were calculated for this cell of 60 atoms.

S26, an ordered state, has 60 atoms in the cell that was calculated.
Its relaxation, from the learned potential's structure, with the volume in Å³/atom, the pressure in GPa, the largest force in eV/Å and the energy in meV/atom above the last step's:
32.562 +0.76 2.241 +49.36
32.562 +0.76 2.239 +49.36
31.914 +1.36 2.040 +51.65
32.663 +0.64 1.558 +37.74
32.614 +0.55 1.176 +27.84
32.614 +0.55 1.176 +27.84
31.965 +1.19 1.052 +29.67
32.614 +0.55 1.176 +27.84
31.965 +1.17 1.071 +29.63
32.681 +0.47 0.989 +24.27
32.669 +0.37 0.676 +20.18
32.736 +0.29 0.451 +18.76
32.786 +0.11 0.466 +16.26
32.720 +0.06 0.554 +15.01
32.841 -0.11 0.522 +15.31
32.795 -0.04 0.542 +14.71
32.949 -0.12 0.534 +15.15
32.762 +0.05 0.724 +13.27
32.793 +0.07 0.520 +12.96
32.838 0.00 0.636 +11.57
32.823 +0.03 0.597 +11.69
32.833 -0.07 0.614 +9.77
32.815 -0.12 0.636 +8.66
32.837 -0.16 0.444 +6.46
32.876 -0.11 0.390 +5.05
32.753 +0.12 0.475 +5.20
32.733 +0.05 0.430 +3.57
32.733 +0.18 0.737 +7.38
32.082 +0.78 0.736 +10.00
32.812 +0.15 0.629 +4.35
32.861 +0.10 0.391 +2.65
32.915 -0.03 0.765 +1.86
32.993 -0.12 0.741 +2.87
32.921 -0.10 1.729 +3.86
32.890 -0.08 1.021 +2.61
32.915 +0.02 0.856 +3.72
33.578 -0.52 0.991 +5.93
32.807 +0.09 0.683 +1.48
32.719 +0.20 0.761 +0.61
32.786 +0.10 0.830 +1.77
32.862 +0.06 1.069 +3.15
32.856 -0.04 0.605 -0.02
32.999 -0.30 0.456 -1.06
33.033 -0.14 0.611 -0.02
32.784 0.00 0.861 -0.44
32.971 0.00 0.609 +0.72
32.848 +0.08 0.803 +2.30
32.917 -0.10 0.559 -1.04
32.880 +0.01 0.790 +0.47
32.897 -0.02 1.298 +3.02
32.824 +0.06 0.512 0.00
The relaxation didn't finish. Its last structure:
P1; a 9.618, b 14.610, c 14.916, α 90.0, β 90.3, γ 109.2
Sr 0.743 0.994 0.813
Sr 0.227 0.989 0.819
Sr 0.890 0.824 0.176
Sr 0.085 0.157 0.190
Sr 0.053 0.655 0.815
Sr 0.558 0.660 0.812
Sr 0.226 0.494 0.196
Sr 0.411 0.825 0.189
Sr 0.395 0.332 0.813
Sr 0.918 0.325 0.812
Sr 0.559 0.157 0.185
Sr 0.741 0.493 0.191
V 0.475 0.995 0.591
V 0.561 0.818 0.581
V 0.290 0.023 0.424
V 0.997 0.628 0.419
V 0.981 0.491 0.594
V 0.826 0.819 0.580
V 0.602 0.737 0.431
V 0.421 0.281 0.423
V 0.304 0.167 0.606
V 0.633 0.318 0.597
V 0.953 0.370 0.416
V 0.718 0.923 0.415
Po 0.484 0.994 0.993
Po 0.319 0.160 0.998
Po 0.910 0.818 0.402
Po 0.131 0.155 0.437
Po 0.035 0.698 0.588
Po 0.168 0.964 0.592
Po 0.093 0.160 0.747
Po 0.890 0.822 0.770
Po 0.236 0.983 0.242
Po 0.743 0.001 0.249
Po 0.156 0.821 0.999
Po 0.989 0.999 0.998
Po 0.812 0.651 0.995
Po 0.643 0.833 0.000
Po 0.197 0.527 0.454
Po 0.405 0.850 0.435
Po 0.375 0.365 0.579
Po 0.586 0.641 0.585
Po 0.409 0.835 0.734
Po 0.216 0.505 0.737
Po 0.563 0.656 0.260
Po 0.068 0.665 0.240
Po 0.480 0.495 0.999
Po 0.314 0.661 0.001
Po 0.157 0.333 0.999
Po 0.982 0.487 0.003
Po 0.576 0.154 0.454
Po 0.749 0.467 0.448
Po 0.781 0.001 0.581
Po 0.920 0.291 0.585
Po 0.744 0.473 0.733
Po 0.544 0.156 0.723
Po 0.900 0.313 0.242
Po 0.408 0.331 0.245
Po 0.821 0.160 0.999
Po 0.646 0.319 0.994
Sr has 9 Po at 3.29–4.01 Å; V has 4 to 6 Po at 2.68–3.27 Å; V–V contacts of 2.55–2.63 Å; Po–Po contacts of 3.18–3.23 Å.
By those neighbours, the Sr polyhedra share corners, edges and faces with one another and form sheets; the V polyhedra share corners, edges and faces with one another and form sheets. All the bonds between cations and anions together form a three-dimensional network.

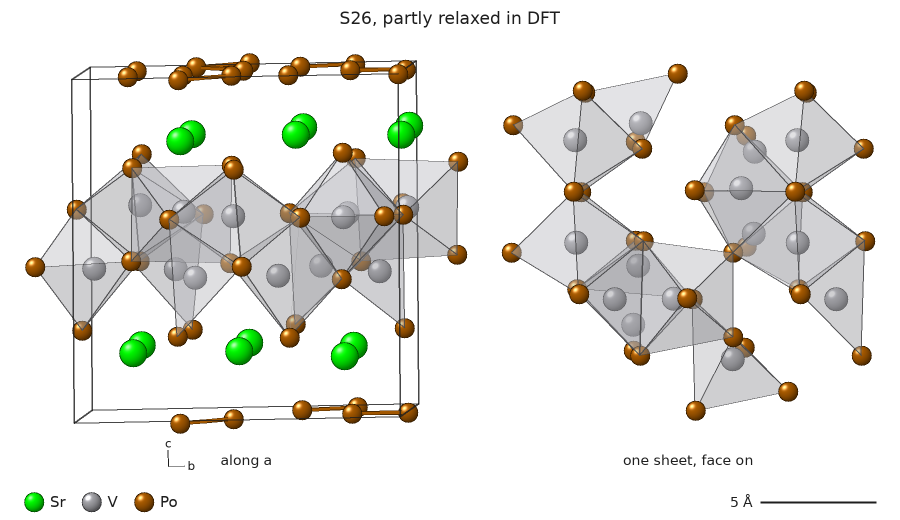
S26, partly relaxed in DFT, seen along a (left) and as one sheet, face on (right), with its conventional cell outlined. Polyhedra are drawn round V, and the bonds of Sr are left out.

Volume 33.00 Å³/atom. Energy +22.6 meV/atom above DFT's lowest, where the learned potential had +28.3 above its own lowest of these.
On the final k-mesh, 3×2×2, the largest force is 0.477 eV/Å.
The gap is 0.03 eV, and the smallest direct one 0.09 eV.
The valence top lies at k = (0.333, 0.500, 0.500) in the calculated cell's axes in the down spin, and is 81% Po p, 6% Po s, 4% Po d and 4% V d. Its inverse masses along x, y and z are 7.93, 14.85 and 0.41 per electron mass.
The conduction bottom lies at k = (0.333, 0.000, 0.000) in the calculated cell's axes in the up spin, and is 72% V d and 23% Po p. Its inverse masses along x, y and z are 0.24, 0.15 and 0.05 per electron mass.
The net moment's size is 20.12 μB for the 60 atoms, with V -1.54 to 2.20 and Po -0.24 to 0.01 in the atoms' spheres.
The relaxation and the bands in r²SCAN+rVV10 took 34032 s on 60 CPU cores (AMD EPYC), not counting earlier runs of it.
The density of states per eV and atom, smeared by 0.1 eV, against the energy in eV from the valence top. An orbital's share counts only what lies in the atoms' spheres. Energies with no states are left out. Columns: total, V d, Sr d, Po p, up, down.
-5.4: 0.04 0.00 0.00 0.02 0.02 0.02
-5.2: 0.12 0.00 0.00 0.04 0.08 0.04
-5.0: 0.28 0.00 0.00 0.10 0.18 0.10
-4.8: 0.36 0.01 0.00 0.13 0.18 0.18
-4.6: 0.38 0.01 0.00 0.13 0.21 0.16
-4.4: 0.49 0.01 0.00 0.17 0.24 0.25
-4.2: 0.56 0.02 0.00 0.20 0.26 0.30
-4.0: 0.58 0.02 0.00 0.21 0.28 0.30
-3.8: 0.62 0.02 0.00 0.23 0.30 0.32
-3.6: 0.75 0.03 0.00 0.28 0.39 0.36
-3.4: 0.74 0.03 0.00 0.27 0.37 0.37
-3.2: 0.64 0.03 0.00 0.24 0.32 0.32
-3.0: 0.75 0.04 0.01 0.28 0.40 0.35
-2.8: 0.81 0.06 0.01 0.30 0.43 0.38
-2.6: 0.78 0.07 0.01 0.28 0.41 0.37
-2.4: 0.83 0.09 0.01 0.30 0.44 0.38
-2.2: 1.03 0.11 0.02 0.38 0.55 0.49
-2.0: 1.21 0.13 0.02 0.46 0.64 0.57
-1.8: 1.16 0.14 0.02 0.44 0.59 0.56
-1.6: 1.14 0.16 0.03 0.43 0.59 0.55
-1.4: 1.03 0.19 0.02 0.37 0.55 0.48
-1.2: 0.97 0.21 0.02 0.33 0.53 0.44
-1.0: 0.91 0.24 0.02 0.29 0.52 0.39
-0.8: 0.85 0.26 0.01 0.26 0.50 0.35
-0.6: 0.73 0.25 0.01 0.21 0.46 0.27
-0.4: 0.73 0.28 0.01 0.19 0.51 0.22
-0.2: 0.41 0.17 0.00 0.10 0.31 0.10
0.0: 0.16 0.05 0.00 0.05 0.12 0.03
0.2: 0.16 0.06 0.00 0.05 0.12 0.03
0.4: 0.34 0.12 0.00 0.10 0.26 0.08
0.6: 0.48 0.21 0.01 0.10 0.36 0.12
0.8: 0.48 0.24 0.01 0.08 0.32 0.16
1.0: 0.48 0.22 0.01 0.08 0.32 0.15
1.2: 0.56 0.25 0.01 0.11 0.35 0.21
1.4: 0.58 0.28 0.01 0.08 0.33 0.25
1.6: 0.61 0.30 0.01 0.08 0.29 0.32
1.8: 0.70 0.31 0.01 0.12 0.30 0.40
2.0: 0.72 0.33 0.02 0.11 0.29 0.43
2.2: 0.78 0.37 0.03 0.10 0.24 0.54
2.4: 0.79 0.36 0.03 0.10 0.22 0.57
2.6: 0.73 0.32 0.05 0.09 0.20 0.54
2.8: 0.64 0.24 0.05 0.09 0.13 0.51
3.0: 0.66 0.24 0.06 0.05 0.16 0.50

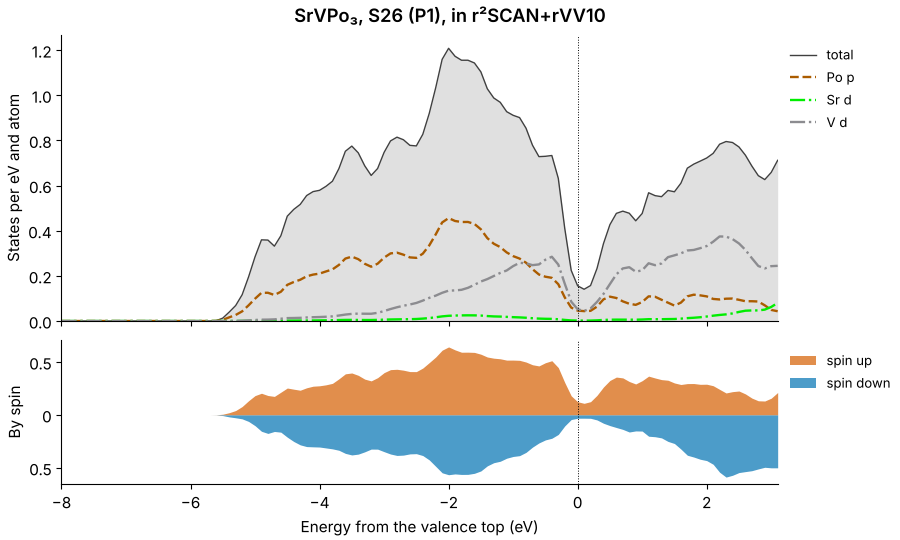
Density of states of S26, smeared by 0.1 eV. The gap on the k-mesh is 0.03 eV. The valence top has most weight on Po p, and the conduction bottom on V d. No bands along a path were calculated for this cell of 60 atoms.

S27, an ordered state, has 20 atoms in the cell that was calculated.
Its relaxation, from the learned potential's structure, with the volume in Å³/atom, the pressure in GPa, the largest force in eV/Å and the energy in meV/atom above the last step's:
33.565 +0.75 0.764 +22.82
32.897 +1.45 0.740 +22.60
33.373 +0.94 0.971 +20.38
33.373 +1.05 0.968 +21.21
34.044 +0.47 0.970 +22.42
33.279 +1.36 0.702 +15.77
33.743 +0.70 0.759 +11.67
34.081 -0.05 0.553 +10.10
34.267 -0.41 0.474 +8.36
34.143 -0.31 0.821 +14.08
33.975 +0.51 0.952 +13.11
33.913 +0.25 0.748 +9.67
34.127 +0.02 0.510 +7.93
34.047 +0.26 0.606 +6.64
33.960 +0.28 0.877 +10.52
34.127 -0.06 0.547 +8.61
34.289 +0.27 0.929 +11.85
34.096 -0.01 0.596 +10.12
34.021 +0.14 0.595 +10.02
34.394 -0.03 0.415 +5.99
34.148 +0.10 0.825 +7.82
34.180 +0.16 0.304 +2.70
34.214 +0.04 0.304 +2.08
34.313 +0.13 0.262 +1.14
34.390 +0.08 0.334 +1.80
34.388 -0.10 0.253 +0.72
34.310 +0.17 0.211 +0.32
34.453 -0.05 0.136 +0.16
34.446 -0.04 0.267 +0.70
34.329 +0.08 0.111 -0.03
34.329 +0.06 0.128 -0.47
35.020 -0.37 0.227 +2.18
34.581 +0.10 1.525 +10.85
34.329 -0.05 0.436 +8.61
33.647 +0.52 0.495 +11.31
34.217 -0.06 0.513 +11.10
34.271 -0.05 0.640 +8.98
34.286 +0.10 0.468 +5.97
34.177 +0.01 0.583 +9.72
34.342 +0.12 0.670 +6.05
34.060 +0.04 0.388 +5.53
34.251 -0.07 0.682 +9.29
34.247 +0.04 0.545 +4.41
34.347 +0.13 0.734 +5.69
34.029 +0.25 0.821 +8.11
34.625 +0.09 0.900 +8.60
34.247 +0.04 0.543 +4.43
33.567 +0.70 0.663 +8.05
34.350 +0.14 0.486 +4.38
34.415 -0.15 0.520 +7.27
34.397 +0.03 0.602 +7.06
34.252 +0.10 0.437 +3.11
34.259 +0.24 1.060 +8.35
34.540 -0.18 0.399 +3.88
34.251 +0.27 0.643 +4.46
34.321 +0.05 0.383 +4.36
34.999 -0.20 0.629 +6.47
33.985 +0.01 0.689 +6.94
34.252 -0.01 0.543 +9.20
33.571 +0.53 0.558 +10.00
34.410 +0.11 1.199 +10.71
34.426 -0.27 0.766 +11.83
33.983 +0.12 0.639 +9.61
34.478 +0.06 0.587 +8.19
34.279 -0.05 0.399 +5.35
34.038 +0.07 0.451 +6.18
34.259 +0.13 0.458 +4.92
34.266 +0.03 0.719 +8.79
34.087 +0.27 0.636 +5.92
34.259 +0.13 0.460 +4.93
33.578 +0.77 0.754 +7.43
34.129 +0.21 0.773 +7.77
34.610 -0.27 0.629 +8.48
34.390 +0.31 1.823 +14.31
34.354 -0.05 0.337 +2.80
34.355 -0.24 0.417 +3.32
34.295 +0.45 0.698 +5.99
34.118 +0.16 0.579 +6.46
34.785 -0.01 0.789 +7.25
34.262 +0.03 0.385 +2.00
34.633 -0.12 0.512 +4.34
34.223 +0.44 1.126 +7.66
34.539 -0.08 0.293 +1.56
34.441 -0.04 0.210 +0.16
34.367 +0.05 0.316 +2.07
34.323 +0.15 0.252 +0.65
34.341 +0.03 0.182 -0.07
34.480 +0.04 0.172 +0.07
34.394 +0.04 0.146 -0.60
34.475 -0.06 0.199 -0.26
34.394 -0.07 0.438 +8.85
33.710 +0.55 0.595 +11.09
34.061 +0.05 0.662 +13.36
34.681 -0.34 0.633 +8.34
34.176 +0.01 0.881 +11.75
34.383 -0.15 0.366 +5.40
34.214 +0.25 0.907 +7.75
34.165 -0.03 0.653 +8.79
34.148 +0.08 0.656 +5.59
34.225 +0.11 0.319 +2.58
34.135 +0.23 0.476 +4.25
34.455 +0.04 0.470 +2.19
34.285 -0.07 0.518 +4.06
34.292 +0.35 0.390 +3.78
34.348 -0.12 0.321 +1.82
34.243 +0.23 0.603 +6.59
34.479 +0.09 0.558 +3.71
34.355 +0.17 0.520 +3.46
34.599 +0.09 0.660 +6.68
34.326 +0.14 0.427 +2.13
34.550 -0.05 0.319 +2.13
34.450 +0.15 0.611 +3.61
34.349 +0.13 0.290 +1.59
34.517 -0.08 0.221 +0.42
34.404 +0.05 0.232 +0.08
34.342 +0.01 0.211 -0.13
34.455 -0.03 0.180 0.00
The relaxation didn't finish. Its last structure:
P1; a 6.853, b 7.092, c 14.575, α 104.0, β 90.5, γ 92.2
Sr 0.773 0.059 0.109
Sr 0.265 0.940 0.872
Sr 0.278 0.562 0.120
Sr 0.762 0.433 0.854
V 0.762 0.640 0.293
V 0.815 0.605 0.489
V 0.661 0.892 0.494
V 0.751 0.836 0.670
Po 0.587 0.455 0.622
Po 0.591 0.020 0.329
Po 0.389 0.989 0.640
Po 0.765 0.940 0.872
Po 0.436 0.549 0.380
Po 0.060 0.841 0.402
Po 0.107 0.645 0.635
Po 0.272 0.056 0.110
Po 0.934 0.310 0.335
Po 0.909 0.172 0.621
Po 0.776 0.555 0.097
Po 0.261 0.448 0.884
Sr has 6 or 7 Po at 3.34–3.95 Å; V has 5 Po at 2.71–3.04 Å; V–V contacts of 2.32–2.79 Å; Po–Po contacts of 3.04–3.05 Å.
By those neighbours, the Sr polyhedra share corners and edges with one another and form sheets; the V polyhedra share edges and faces with one another and form isolated groups. All the bonds between cations and anions together form a three-dimensional network.

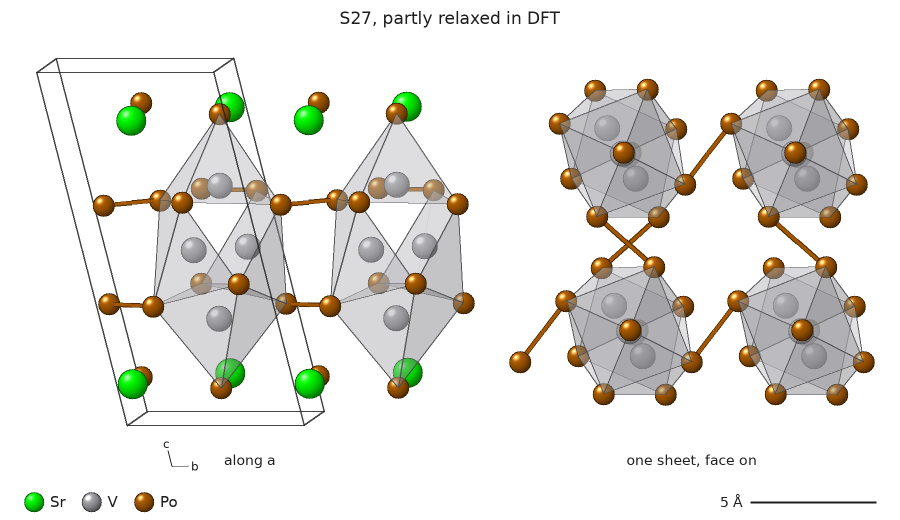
S27, partly relaxed in DFT, seen along a (left) and as one sheet, face on (right), with its conventional cell outlined. Polyhedra are drawn round V, and the bonds of Sr are left out.

Volume 34.34 Å³/atom. Energy +67.5 meV/atom above DFT's lowest, where the learned potential had +28.3 above its own lowest of these.
On the final k-mesh, 5×5×3, the largest force is 0.447 eV/Å.
It is a metal, with 0.368 states per eV and atom at the Fermi level (0.194 up and 0.174 down), whose weight in the atoms' spheres is 57% V d and 36% Po p.
The net moment's size is 4.18 μB for the 20 atoms, with V -1.67 to 1.78 and Po -0.07 to 0.04 in the atoms' spheres.
The relaxation and the bands in r²SCAN+rVV10 took 7485 s on 16 CPU cores (AMD EPYC), not counting earlier runs of it.
The bands nearest the Fermi level, in eV from it, for the up spin:
Γ: -0.83 -0.76 -0.65 -0.56 -0.48 -0.37 -0.30 -0.20 0.18 0.42 0.57 1.11 1.37 1.57 1.76 1.85
X: -0.94 -0.84 -0.74 -0.65 -0.53 -0.44 -0.30 -0.12 0.10 0.47 0.68 0.73 0.89 1.16 1.30 1.60
Y: -0.83 -0.70 -0.70 -0.58 -0.52 -0.40 -0.29 -0.16 0.17 0.43 0.54 1.04 1.29 1.50 1.75 1.90
Z: -0.86 -0.82 -0.71 -0.57 -0.50 -0.41 -0.26 -0.12 0.06 0.46 0.51 0.69 0.96 1.07 1.36 1.57
R_2: -1.02 -0.85 -0.73 -0.55 -0.41 -0.28 -0.25 -0.13 0.15 0.51 0.65 0.74 1.03 1.11 1.31 1.74
T_2: -0.97 -0.78 -0.65 -0.54 -0.49 -0.34 -0.28 -0.08 -0.03 0.45 0.50 0.69 0.97 1.09 1.38 1.52
U_2: -1.00 -0.86 -0.75 -0.55 -0.45 -0.29 -0.21 -0.16 0.17 0.52 0.66 0.75 1.03 1.12 1.29 1.73
V_2: -0.87 -0.81 -0.75 -0.70 -0.59 -0.47 -0.25 -0.11 0.14 0.43 0.67 0.71 0.88 1.17 1.27 1.51
0.5 of the way from Γ to X: -0.86 -0.81 -0.65 -0.59 -0.48 -0.37 -0.29 -0.27 0.16 0.52 0.59 0.84 1.06 1.35 1.65 1.70
0.5 of the way from Y to Γ: -0.82 -0.75 -0.67 -0.57 -0.51 -0.39 -0.27 -0.20 0.18 0.43 0.56 1.08 1.33 1.51 1.77 1.85
0.5 of the way from Γ to Z: -0.83 -0.71 -0.65 -0.59 -0.46 -0.43 -0.27 -0.17 0.14 0.39 0.56 0.83 1.08 1.21 1.53 1.79
0.5 of the way from R_2 to Γ: -0.89 -0.78 -0.71 -0.60 -0.48 -0.37 -0.32 -0.17 0.03 0.50 0.55 0.72 1.04 1.20 1.49 1.69
0.5 of the way from Γ to T_2: -0.81 -0.73 -0.61 -0.59 -0.51 -0.36 -0.31 -0.14 0.07 0.41 0.55 0.85 1.09 1.21 1.53 1.75
0.5 of the way from U_2 to Γ: -0.91 -0.79 -0.73 -0.64 -0.50 -0.39 -0.24 -0.17 0.02 0.49 0.57 0.73 1.02 1.19 1.48 1.70
0.5 of the way from Γ to V_2: -0.86 -0.79 -0.65 -0.59 -0.52 -0.38 -0.33 -0.24 0.21 0.48 0.60 0.83 1.06 1.32 1.64 1.74
The bands nearest the Fermi level, in eV from it, for the down spin:
Γ: -0.84 -0.79 -0.75 -0.66 -0.59 -0.49 -0.33 -0.15 0.58 1.15 1.35 1.46 1.49 1.71 1.75 1.88
X: -1.00 -0.98 -0.90 -0.73 -0.65 -0.60 -0.40 -0.05 0.01 0.55 0.66 1.03 1.51 1.65 1.79 1.88
Y: -0.91 -0.85 -0.80 -0.64 -0.61 -0.57 -0.32 -0.07 0.63 1.15 1.27 1.42 1.44 1.71 1.81 1.96
Z: -1.08 -1.02 -0.91 -0.81 -0.69 -0.56 -0.25 -0.06 0.24 0.53 0.63 0.92 1.46 1.61 1.71 1.82
R_2: -1.33 -1.23 -1.00 -0.88 -0.77 -0.59 -0.54 -0.12 0.07 0.58 0.90 1.38 1.55 1.57 1.81 2.00
T_2: -1.07 -1.02 -0.91 -0.81 -0.69 -0.53 -0.21 -0.14 0.24 0.53 0.67 0.92 1.43 1.55 1.71 1.88
U_2: -1.30 -1.21 -1.05 -0.88 -0.78 -0.59 -0.54 -0.12 0.07 0.57 0.91 1.39 1.55 1.57 1.80 1.97
V_2: -1.00 -0.90 -0.80 -0.71 -0.64 -0.56 -0.54 -0.02 0.02 0.55 0.67 1.05 1.49 1.60 1.80 1.92
0.5 of the way from Γ to X: -1.06 -1.02 -0.81 -0.77 -0.67 -0.49 -0.38 -0.13 0.41 0.95 1.07 1.19 1.54 1.59 1.78 1.90
0.5 of the way from Y to Γ: -0.87 -0.80 -0.78 -0.64 -0.62 -0.55 -0.33 -0.10 0.60 1.15 1.33 1.41 1.46 1.71 1.78 1.92
0.5 of the way from Γ to Z: -0.99 -0.98 -0.82 -0.70 -0.61 -0.57 -0.23 -0.10 0.42 0.89 0.97 1.22 1.47 1.64 1.74 1.85
0.5 of the way from R_2 to Γ: -1.16 -1.02 -0.89 -0.83 -0.66 -0.59 -0.38 -0.02 0.09 0.67 1.02 1.22 1.43 1.58 1.74 1.98
0.5 of the way from Γ to T_2: -1.00 -0.95 -0.86 -0.70 -0.64 -0.52 -0.22 -0.10 0.39 0.90 0.96 1.20 1.45 1.66 1.73 1.89
0.5 of the way from U_2 to Γ: -1.15 -1.03 -0.89 -0.83 -0.65 -0.59 -0.40 -0.01 0.10 0.67 1.02 1.22 1.43 1.60 1.75 1.94
0.5 of the way from Γ to V_2: -1.11 -0.96 -0.82 -0.76 -0.71 -0.53 -0.38 -0.14 0.47 0.95 1.08 1.19 1.56 1.59 1.77 1.89
The density of states per eV and atom, smeared by 0.1 eV, against the energy in eV from the Fermi level. An orbital's share counts only what lies in the atoms' spheres. Energies with no states are left out. Columns: total, V d, Sr d, Po p, up, down.
-5.4: 0.07 0.00 0.00 0.02 0.05 0.02
-5.2: 0.25 0.01 0.00 0.09 0.15 0.11
-5.0: 0.36 0.01 0.00 0.13 0.18 0.18
-4.8: 0.42 0.01 0.00 0.16 0.23 0.20
-4.6: 0.47 0.01 0.00 0.17 0.22 0.24
-4.4: 0.42 0.01 0.00 0.15 0.21 0.21
-4.2: 0.43 0.01 0.00 0.16 0.23 0.21
-4.0: 0.37 0.01 0.00 0.14 0.17 0.20
-3.8: 0.42 0.02 0.00 0.16 0.21 0.21
-3.6: 0.44 0.02 0.00 0.16 0.23 0.21
-3.4: 0.62 0.03 0.00 0.23 0.34 0.28
-3.2: 0.70 0.04 0.00 0.26 0.33 0.36
-3.0: 0.74 0.05 0.01 0.27 0.40 0.34
-2.8: 0.88 0.06 0.01 0.32 0.45 0.43
-2.6: 0.92 0.07 0.01 0.34 0.48 0.44
-2.4: 1.02 0.09 0.01 0.39 0.52 0.50
-2.2: 0.97 0.10 0.01 0.37 0.49 0.48
-2.0: 0.94 0.11 0.01 0.35 0.51 0.43
-1.8: 1.02 0.13 0.02 0.38 0.54 0.48
-1.6: 1.15 0.15 0.03 0.43 0.61 0.54
-1.4: 1.12 0.15 0.03 0.42 0.55 0.57
-1.2: 0.97 0.15 0.02 0.35 0.47 0.50
-1.0: 0.98 0.20 0.02 0.33 0.51 0.47
-0.8: 0.99 0.27 0.02 0.30 0.53 0.46
-0.6: 0.90 0.34 0.01 0.22 0.49 0.40
-0.4: 0.67 0.28 0.01 0.15 0.47 0.20
-0.2: 0.55 0.23 0.01 0.12 0.37 0.18
0.0: 0.34 0.13 0.00 0.08 0.16 0.19
0.2: 0.26 0.09 0.00 0.07 0.15 0.11
0.4: 0.26 0.13 0.00 0.05 0.20 0.06
0.6: 0.48 0.20 0.00 0.11 0.31 0.17
0.8: 0.40 0.13 0.00 0.12 0.23 0.17
1.0: 0.44 0.13 0.00 0.14 0.22 0.21
1.2: 0.44 0.14 0.01 0.13 0.26 0.18
1.4: 0.42 0.18 0.01 0.09 0.20 0.22
1.6: 0.59 0.29 0.01 0.09 0.25 0.34
1.8: 0.56 0.27 0.01 0.08 0.24 0.32
2.0: 0.51 0.25 0.01 0.06 0.12 0.40
2.2: 0.66 0.32 0.02 0.07 0.20 0.46
2.4: 0.69 0.32 0.03 0.07 0.31 0.38
2.6: 0.83 0.40 0.04 0.08 0.40 0.43
2.8: 0.96 0.44 0.05 0.09 0.48 0.49
3.0: 0.93 0.37 0.08 0.09 0.45 0.48
3.2: 0.99 0.30 0.13 0.10 0.44 0.55
3.4: 0.91 0.22 0.14 0.09 0.41 0.51

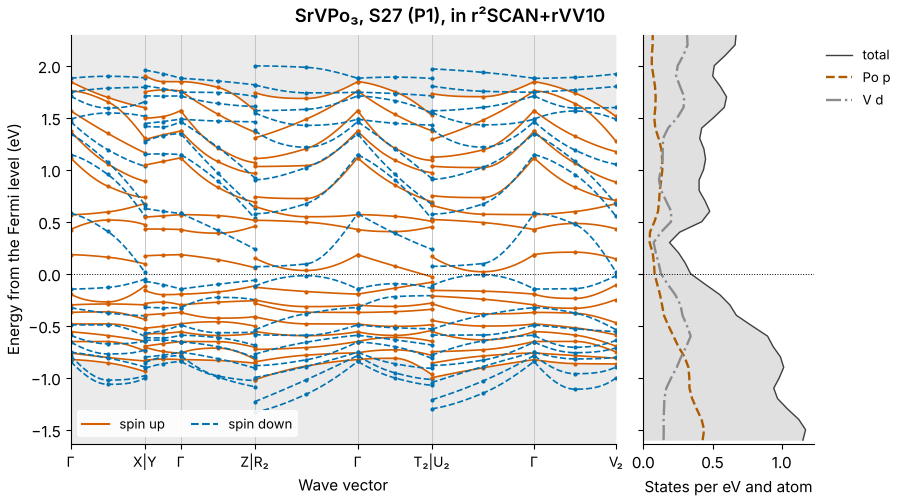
Bands and density of states of S27, in its cell of 20 atoms. It is a metal. Dots are calculated levels and lines join them in order of energy; only 16 bands round the Fermi level were kept for each spin, and any others lie in the grey areas.

S29, an ordered state, has 60 atoms in the cell that was calculated.
Its relaxation, from the learned potential's structure, with the volume in Å³/atom, the pressure in GPa, the largest force in eV/Å and the energy in meV/atom above the last step's:
32.477 +0.67 2.096 +44.57
31.832 +1.30 2.000 +46.77
32.477 +0.67 2.096 +44.57
31.832 +1.30 2.000 +46.77
32.455 +0.65 1.380 +34.02
32.525 +0.50 1.029 +27.67
32.596 +0.32 0.851 +22.99
32.578 +0.31 0.733 +19.67
32.625 +0.18 0.548 +16.92
32.625 +0.29 0.861 +13.08
32.625 +0.30 0.862 +13.08
33.282 -0.22 0.826 +13.92
32.572 +0.34 0.934 +5.78
32.575 +0.29 0.685 +2.08
32.648 +0.22 0.309 0.00
The relaxation didn't finish. Its last structure:
P1; a 9.500, b 14.526, c 14.941, α 89.8, β 89.9, γ 71.8
Sr 0.245 0.003 0.829
Sr 0.755 0.999 0.829
Sr 0.928 0.171 0.186
Sr 0.073 0.832 0.185
Sr 0.589 0.338 0.818
Sr 0.087 0.338 0.810
Sr 0.251 0.502 0.203
Sr 0.407 0.170 0.191
Sr 0.917 0.663 0.811
Sr 0.413 0.664 0.820
Sr 0.588 0.832 0.193
Sr 0.744 0.500 0.198
V 0.501 0.000 0.593
V 0.253 0.173 0.587
V 0.759 0.955 0.430
V 0.578 0.394 0.424
V 0.495 0.499 0.605
V 0.975 0.176 0.585
V 0.147 0.235 0.429
V 0.853 0.768 0.431
V 0.031 0.829 0.589
V 0.747 0.827 0.591
V 0.430 0.600 0.433
V 0.242 0.045 0.428
Po 0.498 0.000 0.006
Po 0.829 0.831 0.007
Po 0.934 0.146 0.410
Po 0.063 0.857 0.409
Po 0.644 0.295 0.579
Po 0.796 0.009 0.604
Po 0.082 0.832 0.773
Po 0.920 0.171 0.770
Po 0.741 0.005 0.250
Po 0.259 0.996 0.248
Po 0.665 0.167 0.007
Po 0.001 0.001 0.009
Po 0.828 0.339 0.005
Po 0.168 0.171 0.005
Po 0.282 0.472 0.459
Po 0.456 0.147 0.446
Po 0.963 0.655 0.578
Po 0.046 0.350 0.576
Po 0.422 0.156 0.738
Po 0.268 0.494 0.743
Po 0.087 0.339 0.273
Po 0.588 0.328 0.257
Po 0.999 0.503 0.005
Po 0.334 0.333 0.003
Po 0.171 0.664 0.008
Po 0.500 0.501 0.012
Po 0.544 0.856 0.447
Po 0.719 0.528 0.459
Po 0.205 0.991 0.602
Po 0.351 0.704 0.579
Po 0.729 0.509 0.738
Po 0.578 0.843 0.740
Po 0.410 0.669 0.264
Po 0.908 0.665 0.272
Po 0.334 0.835 0.009
Po 0.662 0.669 0.003
Sr has 9 Po at 3.34–3.92 Å; V has 4 to 6 Po at 2.63–3.31 Å (uncounted ones from 3.33); V–V contacts of 2.58–2.88 Å; Po–Po contacts of 3.22 Å.
By those neighbours, the Sr polyhedra share corners, edges and faces with one another and form sheets; the V polyhedra share corners, edges and faces with one another and form sheets. All the bonds between cations and anions together form a three-dimensional network.

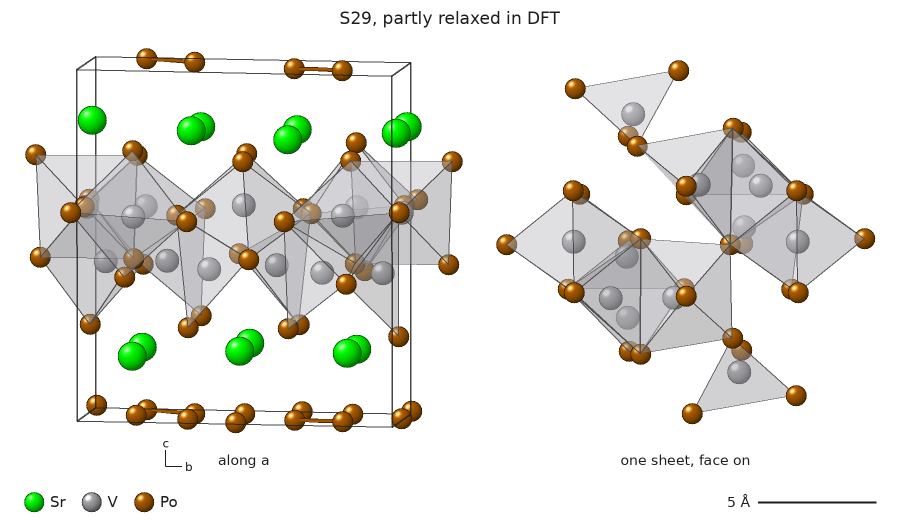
S29, partly relaxed in DFT, seen along a (left) and as one sheet, face on (right), with its conventional cell outlined. Polyhedra are drawn round V, and the bonds of Sr are left out.

Volume 32.65 Å³/atom. Energy +40.4 meV/atom above DFT's lowest, where the learned potential had +28.4 above its own lowest of these.
On the final k-mesh, 3×2×2, the largest force is 0.772 eV/Å.
It is a metal, with 0.293 states per eV and atom at the Fermi level (0.195 up and 0.099 down), whose weight in the atoms' spheres is 51% V d and 42% Po p.
The net moment's size is 12.33 μB for the 60 atoms, with V -1.52 to 2.16 and Po -0.21 to 0.00 in the atoms' spheres.
The relaxation and the bands in r²SCAN+rVV10 took 9611 s on 60 CPU cores (AMD EPYC), not counting earlier runs of it.
The density of states per eV and atom, smeared by 0.1 eV, against the energy in eV from the Fermi level. An orbital's share counts only what lies in the atoms' spheres. Energies with no states are left out. Columns: total, V d, Sr d, Po p, up, down.
-5.6: 0.02 0.00 0.00 0.01 0.01 0.01
-5.4: 0.07 0.00 0.00 0.03 0.04 0.03
-5.2: 0.21 0.00 0.00 0.08 0.12 0.09
-5.0: 0.36 0.01 0.00 0.13 0.18 0.19
-4.8: 0.31 0.01 0.00 0.10 0.17 0.13
-4.6: 0.40 0.01 0.00 0.14 0.22 0.19
-4.4: 0.40 0.01 0.00 0.14 0.18 0.22
-4.2: 0.50 0.01 0.00 0.18 0.25 0.25
-4.0: 0.61 0.02 0.00 0.22 0.31 0.30
-3.8: 0.80 0.03 0.00 0.29 0.41 0.39
-3.6: 0.75 0.03 0.00 0.27 0.38 0.37
-3.4: 0.69 0.04 0.00 0.25 0.33 0.35
-3.2: 0.70 0.04 0.00 0.26 0.35 0.35
-3.0: 0.78 0.06 0.01 0.29 0.40 0.38
-2.8: 0.75 0.07 0.01 0.27 0.38 0.37
-2.6: 0.78 0.08 0.01 0.28 0.39 0.38
-2.4: 0.88 0.10 0.01 0.32 0.46 0.43
-2.2: 1.01 0.12 0.02 0.37 0.55 0.46
-2.0: 1.16 0.13 0.02 0.44 0.60 0.55
-1.8: 1.12 0.15 0.02 0.42 0.59 0.53
-1.6: 1.17 0.19 0.03 0.42 0.62 0.55
-1.4: 1.11 0.22 0.02 0.39 0.59 0.52
-1.2: 0.97 0.21 0.02 0.33 0.51 0.46
-1.0: 0.89 0.23 0.02 0.28 0.46 0.43
-0.8: 0.75 0.19 0.01 0.24 0.35 0.39
-0.6: 0.63 0.21 0.01 0.17 0.37 0.26
-0.4: 0.54 0.19 0.01 0.15 0.35 0.19
-0.2: 0.50 0.20 0.01 0.13 0.32 0.18
0.0: 0.24 0.08 0.00 0.07 0.17 0.07
0.2: 0.31 0.10 0.00 0.09 0.19 0.12
0.4: 0.34 0.13 0.00 0.09 0.27 0.08
0.6: 0.32 0.14 0.00 0.07 0.23 0.09
0.8: 0.55 0.29 0.01 0.07 0.32 0.23
1.0: 0.66 0.37 0.01 0.07 0.34 0.32
1.2: 0.74 0.37 0.01 0.12 0.39 0.36
1.4: 0.67 0.34 0.01 0.10 0.37 0.30
1.6: 0.58 0.29 0.01 0.08 0.29 0.29
1.8: 0.72 0.31 0.01 0.14 0.37 0.35
2.0: 0.71 0.36 0.02 0.09 0.30 0.40
2.2: 0.75 0.37 0.02 0.10 0.27 0.47
2.4: 0.73 0.34 0.03 0.09 0.27 0.46
2.6: 0.69 0.31 0.04 0.07 0.23 0.46
2.8: 0.64 0.24 0.05 0.10 0.17 0.48
3.0: 0.55 0.19 0.05 0.06 0.13 0.42

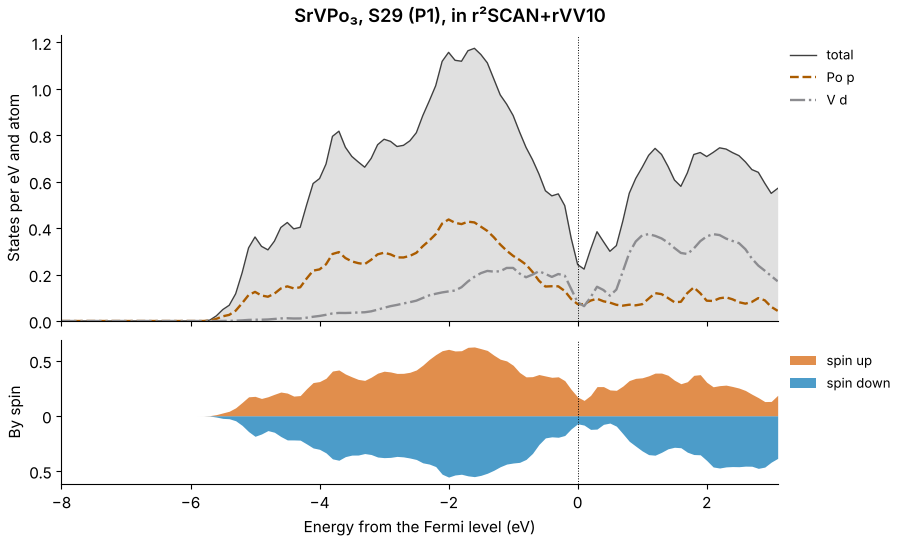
Density of states of S29, smeared by 0.1 eV. It is a metal. No bands along a path were calculated for this cell of 60 atoms.

S3, an ordered state, has 20 atoms in the cell that was calculated.
Its relaxation, from the learned potential's structure, with the volume in Å³/atom, the pressure in GPa, the largest force in eV/Å and the energy in meV/atom above the last step's:
32.832 +1.93 1.452 +25.99
33.492 +1.45 1.393 +24.02
33.492 +1.45 1.393 +24.02
34.165 +1.09 1.331 +24.61
33.222 +1.67 0.699 +4.76
33.280 +1.20 0.552 -1.97
33.811 +0.31 0.747 -3.80
34.158 -0.37 0.551 -3.70
34.338 -0.95 0.503 -2.63
33.829 -0.29 0.574 -4.69
33.457 +0.07 0.492 -4.37
33.509 +0.13 0.592 -4.50
33.595 +0.16 0.701 -5.05
33.453 +0.19 0.707 -0.72
33.516 +0.02 0.325 -8.49
33.506 +0.07 0.514 -8.17
33.379 +0.14 0.750 -0.46
33.531 -0.09 0.406 -8.21
33.561 +0.02 0.508 -7.65
33.421 +0.10 0.329 -8.97
33.454 +0.03 0.644 -4.91
33.341 +0.04 0.433 -5.21
33.421 +0.09 0.329 -9.93
32.756 +0.60 0.468 -6.73
33.630 +0.31 1.166 +3.62
33.580 -0.12 0.521 -7.40
33.421 +0.09 0.330 -9.93
32.756 +0.60 0.468 -6.74
33.634 +0.32 1.158 +3.74
33.576 -0.12 0.513 -7.64
33.545 +0.28 0.943 +1.34
33.397 +0.15 1.047 +1.49
33.594 -0.23 0.631 -4.86
33.654 -0.15 1.042 -4.20
33.647 +0.08 0.944 +0.02
33.421 +0.11 0.296 -8.16
32.756 +0.61 0.459 -5.04
33.421 +0.09 0.330 -9.93
32.756 +0.60 0.468 -6.74
33.634 +0.32 1.158 +3.74
33.576 -0.12 0.513 -7.64
33.545 +0.28 0.943 +1.34
33.397 +0.15 1.047 +1.49
33.594 -0.23 0.631 -4.86
33.654 -0.15 1.042 -4.18
33.647 +0.08 0.944 0.00
The relaxation didn't finish. Its last structure:
P1; a 6.850, b 7.021, c 13.924, α 89.8, β 86.6, γ 89.4
Sr 0.024 0.004 0.880
Sr 0.996 0.499 0.120
Sr 0.523 0.503 0.877
Sr 0.484 0.000 0.122
V 0.964 0.250 0.500
V 0.537 0.996 0.500
V 0.963 0.746 0.501
V 0.518 0.501 0.494
Po 0.680 0.248 0.360
Po 0.187 0.502 0.376
Po 0.194 0.000 0.385
Po 0.983 0.000 0.128
Po 0.307 0.747 0.619
Po 0.794 0.500 0.635
Po 0.693 0.747 0.360
Po 0.027 0.503 0.883
Po 0.302 0.244 0.617
Po 0.813 0.006 0.639
Po 0.520 0.005 0.884
Po 0.493 0.500 0.119
Sr has 5 or 6 Po at 3.30–3.87 Å; V has 6 Po at 2.75–2.94 Å.
By those neighbours, the Sr polyhedra share corners and edges with one another and form sheets; the V polyhedra share edges with one another and form sheets. All the bonds between cations and anions together form a three-dimensional network.

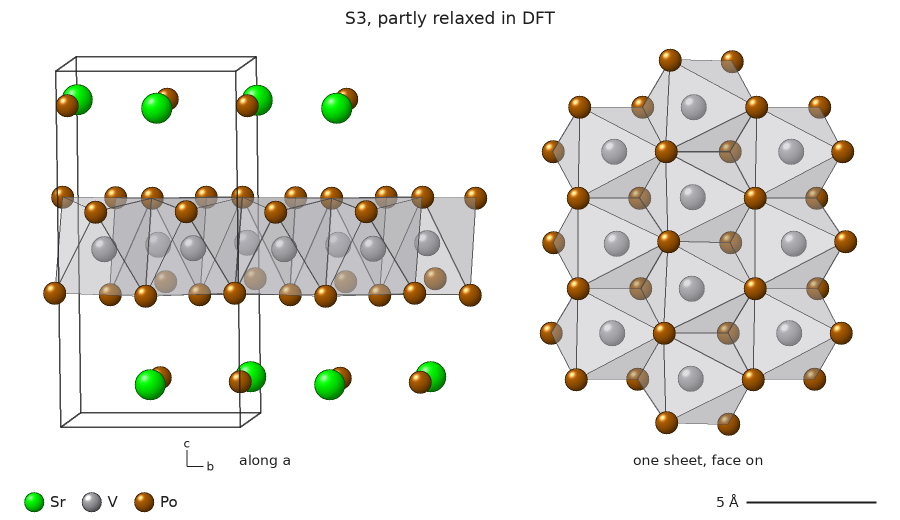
S3, partly relaxed in DFT, seen along a (left) and as one sheet, face on (right), with its conventional cell outlined. Polyhedra are drawn round V, and the bonds of Sr are left out.

Volume 33.42 Å³/atom. Energy +1.9 meV/atom above DFT's lowest, where the learned potential had +7.4 above its own lowest of these.
On the final k-mesh, 5×5×3, the largest force is 0.297 eV/Å.
It is a metal, with 0.334 states per eV and atom at the Fermi level (0.236 up and 0.098 down), whose weight in the atoms' spheres is 56% V d and 39% Po p.
The net moment's size is 6.29 μB for the 20 atoms, with V 1.67 to 1.68 and Po -0.19 to -0.03 in the atoms' spheres.
The relaxation and the bands in r²SCAN+rVV10 took 18938 s on 16 CPU cores (AMD EPYC), not counting earlier runs of it.
The bands nearest the Fermi level, in eV from it, for the up spin:
Γ: -0.67 -0.66 -0.61 -0.55 -0.36 -0.35 -0.27 -0.21 0.24 0.33 0.40 0.68 0.70 0.76 1.25 1.31
X: -0.72 -0.67 -0.66 -0.53 -0.34 -0.29 -0.24 -0.21 -0.16 0.29 0.34 0.68 0.72 0.77 1.29 1.39
Y: -0.83 -0.77 -0.76 -0.72 -0.70 -0.62 -0.21 -0.08 0.00 0.02 0.25 0.29 0.61 0.64 0.78 0.96
Z: -0.92 -0.89 -0.84 -0.77 -0.74 -0.62 -0.48 -0.39 -0.27 0.21 0.28 0.60 0.68 0.72 1.38 1.71
R: -0.93 -0.91 -0.85 -0.80 -0.69 -0.68 -0.42 -0.42 -0.26 -0.14 0.36 0.48 0.57 0.59 0.66 0.91
T: -1.01 -0.94 -0.93 -0.84 -0.84 -0.64 -0.48 -0.36 -0.26 -0.15 0.36 0.48 0.58 0.60 0.64 0.88
U: -0.85 -0.84 -0.74 -0.72 -0.69 -0.67 -0.58 -0.49 -0.13 0.21 0.28 0.67 0.69 0.79 1.25 1.71
V: -0.81 -0.77 -0.74 -0.70 -0.60 -0.46 -0.37 -0.17 -0.10 0.01 0.21 0.25 0.71 0.71 0.77 0.88
0.5 of the way from Γ to X: -0.72 -0.67 -0.61 -0.54 -0.35 -0.33 -0.26 -0.21 0.05 0.31 0.36 0.68 0.71 0.77 1.27 1.35
0.5 of the way from Y to Γ: -0.78 -0.76 -0.69 -0.60 -0.51 -0.46 -0.38 -0.12 0.06 0.21 0.28 0.51 0.63 0.68 1.28 1.35
0.5 of the way from Γ to Z: -0.86 -0.75 -0.74 -0.66 -0.54 -0.51 -0.47 -0.34 0.11 0.28 0.32 0.70 0.73 0.78 1.12 1.60
0.5 of the way from R to Γ: -0.92 -0.88 -0.74 -0.69 -0.63 -0.54 -0.32 -0.29 -0.11 0.02 0.48 0.55 0.56 0.77 0.80 1.30
0.5 of the way from Γ to T: -0.90 -0.84 -0.77 -0.67 -0.66 -0.56 -0.35 -0.30 0.03 0.04 0.49 0.55 0.57 0.74 0.78 1.30
0.5 of the way from U to Γ: -0.83 -0.75 -0.71 -0.67 -0.55 -0.53 -0.48 -0.25 -0.05 0.26 0.30 0.70 0.73 0.86 1.12 1.57
0.5 of the way from Γ to V: -0.82 -0.75 -0.66 -0.56 -0.52 -0.45 -0.38 -0.12 0.01 0.07 0.28 0.49 0.59 0.71 1.29 1.40
The bands nearest the Fermi level, in eV from it, for the down spin:
Γ: -0.88 -0.83 -0.79 -0.64 -0.55 -0.36 -0.32 -0.29 0.11 0.50 0.58 0.68 1.14 1.51 1.56 1.70
X: -0.90 -0.87 -0.77 -0.70 -0.64 -0.59 -0.32 -0.31 -0.23 0.50 0.57 0.63 1.33 1.44 1.52 1.77
Y: -1.25 -1.20 -1.12 -1.09 -1.04 -0.98 -0.81 -0.68 -0.53 -0.40 0.03 0.07 1.52 1.64 1.65 1.76
Z: -1.14 -1.07 -1.00 -0.92 -0.87 -0.86 -0.47 -0.42 -0.36 -0.34 0.69 0.84 1.00 1.05 1.14 1.18
R: -1.49 -1.39 -1.35 -1.29 -1.13 -1.09 -1.07 -1.02 -0.71 -0.66 -0.55 -0.34 1.48 1.61 1.65 1.78
T: -1.42 -1.36 -1.25 -1.16 -1.11 -1.06 -1.02 -0.97 -0.79 -0.76 -0.65 -0.49 1.48 1.61 1.65 1.78
U: -1.29 -1.17 -0.89 -0.74 -0.71 -0.63 -0.51 -0.49 -0.42 -0.34 0.68 0.82 0.99 1.02 1.13 1.18
V: -1.32 -1.30 -1.15 -1.13 -0.78 -0.75 -0.71 -0.58 -0.57 -0.55 -0.12 -0.08 1.54 1.66 1.69 1.71
0.5 of the way from Γ to X: -0.89 -0.84 -0.78 -0.65 -0.57 -0.34 -0.31 -0.28 -0.21 0.50 0.57 0.65 1.27 1.47 1.54 1.74
0.5 of the way from Y to Γ: -1.07 -1.03 -0.99 -0.95 -0.87 -0.80 -0.72 -0.54 -0.43 0.08 0.38 0.47 1.28 1.45 1.55 1.62
0.5 of the way from Γ to Z: -1.03 -0.99 -0.93 -0.77 -0.77 -0.64 -0.58 -0.48 -0.32 0.02 0.57 0.72 1.15 1.29 1.33 1.57
0.5 of the way from R to Γ: -1.15 -1.08 -1.00 -0.94 -0.92 -0.77 -0.72 -0.66 -0.62 -0.49 -0.16 0.22 1.24 1.33 1.44 1.58
0.5 of the way from Γ to T: -1.14 -1.08 -0.99 -0.93 -0.90 -0.84 -0.73 -0.67 -0.61 -0.53 -0.02 0.22 1.24 1.33 1.46 1.57
0.5 of the way from U to Γ: -1.08 -1.03 -0.90 -0.77 -0.70 -0.58 -0.55 -0.50 -0.32 -0.13 0.57 0.72 1.16 1.27 1.32 1.57
0.5 of the way from Γ to V: -1.08 -1.05 -1.01 -0.94 -0.83 -0.77 -0.67 -0.56 -0.43 -0.09 0.37 0.44 1.26 1.45 1.57 1.67
The density of states per eV and atom, smeared by 0.1 eV, against the energy in eV from the Fermi level. An orbital's share counts only what lies in the atoms' spheres. Energies with no states are left out. Columns: total, V d, Sr d, Po p, up, down.
-5.6: 0.01 0.00 0.00 0.00 0.01 0.00
-5.4: 0.09 0.00 0.00 0.03 0.06 0.03
-5.2: 0.18 0.01 0.00 0.06 0.11 0.06
-5.0: 0.32 0.01 0.00 0.11 0.18 0.15
-4.8: 0.37 0.01 0.00 0.13 0.18 0.19
-4.6: 0.46 0.01 0.00 0.16 0.21 0.25
-4.4: 0.56 0.01 0.00 0.21 0.27 0.29
-4.2: 0.51 0.02 0.00 0.19 0.27 0.24
-4.0: 0.52 0.02 0.00 0.19 0.26 0.26
-3.8: 0.33 0.02 0.00 0.12 0.14 0.19
-3.6: 0.22 0.02 0.00 0.08 0.12 0.10
-3.4: 0.52 0.05 0.00 0.19 0.29 0.23
-3.2: 0.59 0.05 0.00 0.22 0.28 0.31
-3.0: 0.58 0.05 0.00 0.22 0.30 0.28
-2.8: 0.56 0.06 0.00 0.21 0.31 0.25
-2.6: 0.75 0.07 0.00 0.28 0.38 0.37
-2.4: 0.81 0.08 0.01 0.30 0.44 0.37
-2.2: 0.83 0.08 0.01 0.30 0.44 0.39
-2.0: 0.94 0.09 0.01 0.34 0.49 0.45
-1.8: 0.98 0.12 0.01 0.35 0.54 0.44
-1.6: 1.04 0.19 0.01 0.36 0.62 0.43
-1.4: 1.12 0.20 0.02 0.39 0.62 0.50
-1.2: 1.34 0.22 0.03 0.47 0.74 0.60
-1.0: 1.47 0.25 0.04 0.51 0.83 0.63
-0.8: 1.34 0.28 0.03 0.46 0.74 0.60
-0.6: 1.06 0.23 0.02 0.37 0.56 0.50
-0.4: 0.77 0.21 0.01 0.26 0.43 0.34
-0.2: 0.54 0.18 0.01 0.17 0.32 0.22
0.0: 0.30 0.13 0.00 0.08 0.23 0.08
0.2: 0.24 0.10 0.00 0.06 0.18 0.06
0.4: 0.32 0.16 0.00 0.07 0.28 0.04
0.6: 0.54 0.28 0.00 0.11 0.44 0.10
0.8: 0.37 0.19 0.00 0.07 0.31 0.05
1.0: 0.24 0.09 0.00 0.06 0.17 0.07
1.2: 0.35 0.16 0.00 0.06 0.13 0.22
1.4: 0.58 0.28 0.00 0.08 0.26 0.32
1.6: 0.52 0.26 0.00 0.07 0.22 0.30
1.8: 0.50 0.24 0.01 0.07 0.28 0.22
2.0: 0.58 0.29 0.01 0.07 0.26 0.31
2.2: 0.69 0.35 0.02 0.09 0.31 0.37
2.4: 0.86 0.42 0.03 0.11 0.34 0.53
2.6: 0.95 0.47 0.04 0.11 0.27 0.68
2.8: 0.79 0.39 0.04 0.08 0.16 0.63
3.0: 0.77 0.35 0.05 0.08 0.14 0.64
3.2: 0.74 0.25 0.08 0.09 0.22 0.52
3.4: 0.74 0.18 0.11 0.08 0.30 0.44

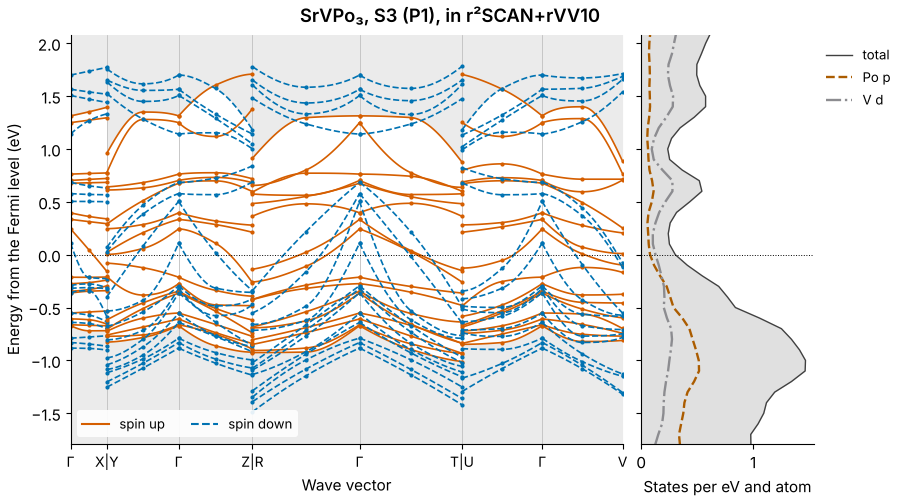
Bands and density of states of S3, in its cell of 20 atoms. It is a metal. Dots are calculated levels and lines join them in order of energy; only 16 bands round the Fermi level were kept for each spin, and any others lie in the grey areas.

S40, an ordered state, has 60 atoms in the cell that was calculated.
Its relaxation, from the learned potential's structure, with the volume in Å³/atom, the pressure in GPa, the largest force in eV/Å and the energy in meV/atom above the last step's:
32.572 +0.59 2.000 +44.05
31.933 +1.20 1.827 +45.14
32.620 +0.50 1.626 +32.80
32.614 +0.23 1.059 +31.27
32.614 +0.37 1.632 +26.24
31.966 +1.03 1.576 +28.41
32.551 +0.39 0.815 +20.39
32.519 +0.29 0.688 +17.28
32.521 +0.13 0.762 +16.78
32.521 +0.47 1.336 +18.43
31.874 +1.09 1.277 +21.12
32.604 +0.34 0.648 +8.61
32.635 +0.39 0.738 +5.85
32.707 +0.25 0.621 +5.74
32.707 +0.32 0.716 +8.48
32.057 +1.00 0.663 +10.55
32.773 +0.21 0.584 +5.22
32.858 +0.03 0.564 +5.25
32.707 +0.13 0.662 +5.89
32.902 -0.11 0.742 +4.35
32.781 -0.14 0.477 +3.08
32.687 -0.05 0.757 +2.93
32.669 -0.06 0.563 +1.29
32.599 +0.09 0.480 +0.57
32.716 +0.05 0.860 +2.70
32.719 +0.11 0.820 +1.17
32.665 +0.03 0.873 +3.62
32.640 +0.04 0.399 -0.09
32.914 -0.23 0.576 +2.69
32.827 -0.06 0.460 +0.45
32.597 +0.14 0.684 +2.91
32.640 +0.04 0.400 -0.11
31.991 +0.66 0.493 +2.65
32.671 +0.08 0.552 -0.05
32.803 -0.09 0.935 +2.76
32.726 +0.01 1.044 +3.36
32.666 +0.02 0.550 +1.13
32.687 +0.01 0.554 -0.63
32.884 -0.14 0.601 +1.01
32.734 -0.01 0.832 +2.06
32.650 +0.05 0.769 +0.69
32.770 +0.01 0.814 +2.43
32.761 -0.10 0.475 +1.22
32.702 -0.03 0.646 0.00
The relaxation didn't finish. Its last structure:
P1; a 9.511, b 14.303, c 15.182, α 90.7, β 90.3, γ 108.2
Sr 0.819 0.895 0.811
Sr 0.327 0.901 0.792
Sr 0.659 0.068 0.178
Sr 0.488 0.736 0.170
Sr 0.503 0.227 0.801
Sr 0.979 0.224 0.806
Sr 0.334 0.401 0.173
Sr 0.158 0.064 0.175
Sr 0.154 0.563 0.816
Sr 0.649 0.558 0.815
Sr 0.995 0.738 0.173
Sr 0.818 0.397 0.175
V 0.032 0.888 0.570
V 0.876 0.056 0.577
V 0.252 0.769 0.390
V 0.552 0.325 0.410
V 0.737 0.389 0.568
V 0.405 0.408 0.577
V 0.956 0.187 0.410
V 0.216 0.581 0.422
V 0.412 0.716 0.572
V 0.125 0.699 0.553
V 0.627 0.516 0.413
V 0.835 0.914 0.414
Po 0.074 0.898 0.984
Po 0.240 0.737 0.991
Po 0.680 0.055 0.430
Po 0.523 0.698 0.404
Po 0.482 0.232 0.569
Po 0.333 0.887 0.543
Po 0.481 0.724 0.754
Po 0.667 0.060 0.723
Po 0.327 0.902 0.251
Po 0.821 0.899 0.232
Po 0.408 0.063 0.988
Po 0.570 0.899 0.985
Po 0.740 0.231 0.991
Po 0.903 0.061 0.994
Po 0.311 0.402 0.402
Po 0.105 0.052 0.444
Po 0.202 0.531 0.598
Po 0.961 0.268 0.574
Po 0.119 0.054 0.709
Po 0.319 0.386 0.753
Po 0.999 0.235 0.237
Po 0.488 0.229 0.247
Po 0.072 0.398 0.996
Po 0.238 0.225 0.985
Po 0.408 0.562 0.991
Po 0.572 0.392 0.990
Po 0.953 0.743 0.420
Po 0.859 0.430 0.404
Po 0.732 0.856 0.583
Po 0.660 0.564 0.590
Po 0.823 0.400 0.748
Po 0.002 0.734 0.713
Po 0.664 0.569 0.233
Po 0.165 0.579 0.241
Po 0.741 0.731 0.992
Po 0.905 0.567 0.991
Sr has 8 or 9 Po at 3.34–3.94 Å; V has 4 to 6 Po at 2.71–3.14 Å; V–V contacts of 2.60–2.90 Å; Po–Po contacts of 3.18–3.21 Å.
By those neighbours, the Sr polyhedra share corners, edges and faces with one another and form sheets; the V polyhedra share corners, edges and faces with one another and form sheets. All the bonds between cations and anions together form a three-dimensional network.

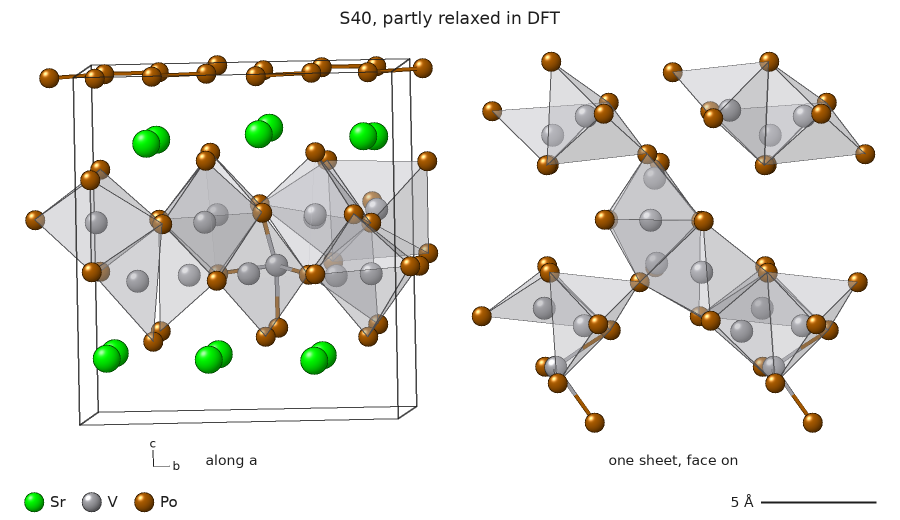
S40, partly relaxed in DFT, seen along a (left) and as one sheet, face on (right), with its conventional cell outlined. Polyhedra are drawn round V where four to nine neighbours enclose it, and the bonds of Sr are left out.

Volume 32.69 Å³/atom. Energy +31.4 meV/atom above DFT's lowest, where the learned potential had +31.5 above its own lowest of these.
On the final k-mesh, 2×1×1, the largest force is 0.562 eV/Å.
The gap is 0.12 eV, and the smallest direct one 0.20 eV.
The valence top lies at k = (0.000, 0.000, 0.000) in the calculated cell's axes in the up spin, and is 64% V d and 30% Po p. Its inverse masses along x, y and z are -19.82, -15.28 and -0.18 per electron mass.
The conduction bottom lies at k = (0.500, 0.000, 0.000) in the calculated cell's axes in the up spin, and is 83% V d and 14% Po p. Its inverse masses along x, y and z are 0.30, 0.15 and -0.06 per electron mass.
The net moment's size is 16.00 μB for the 60 atoms, with V -1.86 to 2.07 and Po -0.26 to 0.01 in the atoms' spheres.
The relaxation and the bands in r²SCAN+rVV10 took 12195 s on 60 CPU cores (AMD EPYC), not counting earlier runs of it.
The density of states per eV and atom, smeared by 0.1 eV, against the energy in eV from the valence top. An orbital's share counts only what lies in the atoms' spheres. Energies with no states are left out. Columns: total, V d, Sr d, Po p, up, down.
-5.6: 0.01 0.00 0.00 0.00 0.00 0.00
-5.4: 0.13 0.00 0.00 0.05 0.06 0.06
-5.2: 0.08 0.00 0.00 0.03 0.07 0.02
-5.0: 0.12 0.00 0.00 0.04 0.08 0.04
-4.8: 0.33 0.01 0.00 0.12 0.16 0.17
-4.6: 0.45 0.01 0.00 0.16 0.26 0.19
-4.4: 0.39 0.01 0.00 0.13 0.18 0.21
-4.2: 0.44 0.01 0.00 0.15 0.22 0.22
-4.0: 0.57 0.01 0.00 0.22 0.26 0.31
-3.8: 0.61 0.02 0.00 0.22 0.30 0.31
-3.6: 0.80 0.03 0.01 0.30 0.40 0.39
-3.4: 0.82 0.04 0.01 0.30 0.44 0.38
-3.2: 0.63 0.04 0.00 0.22 0.32 0.31
-3.0: 0.76 0.05 0.01 0.29 0.39 0.37
-2.8: 0.74 0.06 0.01 0.28 0.36 0.38
-2.6: 0.72 0.07 0.01 0.26 0.39 0.33
-2.4: 0.97 0.09 0.01 0.36 0.50 0.47
-2.2: 0.98 0.10 0.01 0.37 0.52 0.46
-2.0: 0.87 0.12 0.01 0.31 0.47 0.40
-1.8: 1.10 0.17 0.02 0.39 0.62 0.48
-1.6: 1.16 0.19 0.03 0.41 0.62 0.54
-1.4: 1.02 0.17 0.02 0.36 0.54 0.47
-1.2: 1.01 0.20 0.02 0.35 0.49 0.52
-1.0: 0.95 0.24 0.02 0.30 0.53 0.42
-0.8: 0.98 0.27 0.02 0.31 0.55 0.43
-0.6: 1.00 0.28 0.02 0.32 0.59 0.41
-0.4: 0.73 0.22 0.01 0.22 0.43 0.29
-0.2: 0.49 0.15 0.01 0.15 0.30 0.19
0.0: 0.17 0.06 0.00 0.05 0.13 0.04
0.2: 0.20 0.12 0.00 0.03 0.18 0.02
0.4: 0.31 0.17 0.00 0.05 0.24 0.07
0.6: 0.49 0.16 0.01 0.15 0.36 0.13
0.8: 0.51 0.17 0.01 0.15 0.34 0.18
1.0: 0.42 0.20 0.00 0.08 0.28 0.14
1.2: 0.39 0.21 0.00 0.05 0.25 0.14
1.4: 0.52 0.28 0.01 0.06 0.29 0.23
1.6: 0.54 0.29 0.01 0.05 0.22 0.32
1.8: 0.74 0.36 0.01 0.11 0.27 0.48
2.0: 0.79 0.38 0.02 0.11 0.32 0.47
2.2: 0.69 0.33 0.03 0.07 0.28 0.41
2.4: 0.76 0.31 0.03 0.13 0.26 0.50
2.6: 0.82 0.37 0.03 0.12 0.31 0.51
2.8: 0.76 0.38 0.03 0.08 0.23 0.53
3.0: 0.57 0.27 0.04 0.03 0.09 0.48
3.2: 0.57 0.21 0.07 0.04 0.15 0.42
3.4: 0.66 0.15 0.10 0.05 0.31 0.35
3.6: 0.88 0.10 0.18 0.08 0.45 0.43

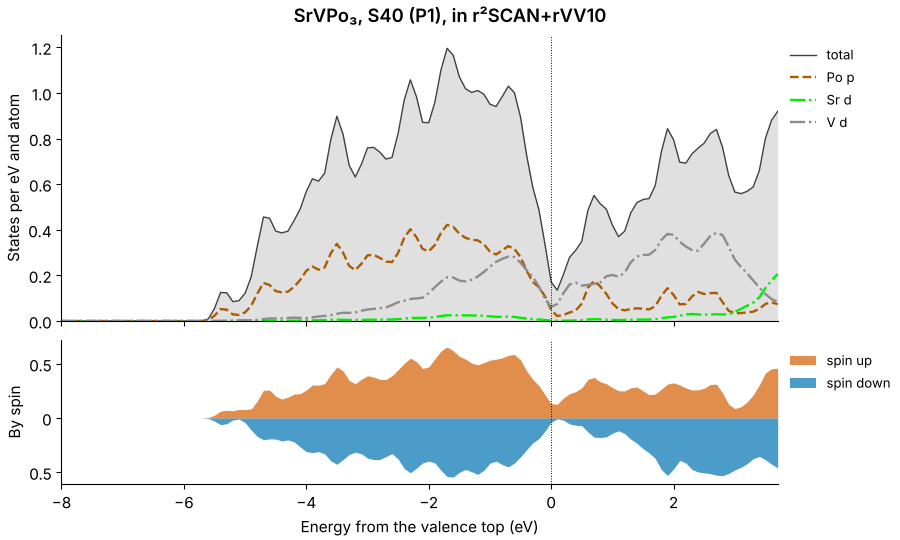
Density of states of S40, smeared by 0.1 eV. The gap on the k-mesh is 0.12 eV. The valence top has most weight on V d, and the conduction bottom on V d. No bands along a path were calculated for this cell of 60 atoms.

S52, an ordered state, has 20 atoms in the cell that was calculated.
Its relaxation, from the learned potential's structure, with the volume in Å³/atom, the pressure in GPa, the largest force in eV/Å and the energy in meV/atom above the last step's:
34.754 +0.51 0.878 +13.82
34.064 +1.06 0.862 +15.83
34.786 +0.55 0.949 +9.85
34.972 -0.34 0.532 +6.20
34.638 -0.15 0.506 +5.70
34.322 +0.07 0.781 +3.46
34.183 +0.17 0.351 +1.91
34.440 +0.06 0.313 +0.52
34.610 +0.14 0.455 +3.06
34.685 -0.09 0.249 -1.62
34.399 +0.12 0.630 +4.42
34.535 0.00 0.494 +1.33
34.249 +0.13 0.325 -1.76
34.536 -0.06 0.272 -1.13
34.477 +0.14 0.409 -1.17
34.757 -0.25 0.376 -0.07
34.426 +0.08 0.468 -1.76
34.471 +0.04 0.336 -1.38
34.691 -0.21 0.289 -1.89
34.266 +0.15 0.518 +0.11
34.431 +0.13 0.373 0.00
The relaxation didn't finish. Its last structure:
P1; a 6.906, b 7.137, c 14.283, α 81.9, β 89.5, γ 84.6
Sr 0.877 0.756 0.367
Sr 0.398 0.667 0.622
Sr 0.888 0.187 0.608
Sr 0.375 0.244 0.386
V 0.596 0.251 0.990
V 0.423 0.909 0.014
V 0.634 0.595 0.955
V 0.310 0.503 0.035
Po 0.299 0.751 0.861
Po 0.579 0.617 0.157
Po 0.936 0.366 0.068
Po 0.736 0.410 0.801
Po 0.095 0.824 0.113
Po 0.809 0.935 0.938
Po 0.255 0.249 0.899
Po 0.456 0.135 0.161
Po 0.904 0.702 0.607
Po 0.375 0.734 0.383
Po 0.880 0.251 0.369
Po 0.385 0.158 0.622
Sr has 6 or 7 Po at 3.34–3.94 Å; V has 5 or 6 Po at 2.66–3.05 Å; V–V contacts of 2.48–2.80 Å; Po–Po contacts of 3.15 Å.
By those neighbours, the Sr polyhedra share corners, edges and faces with one another and form sheets; the V polyhedra share corners, edges and faces with one another and form sheets. All the bonds between cations and anions together form a three-dimensional network.

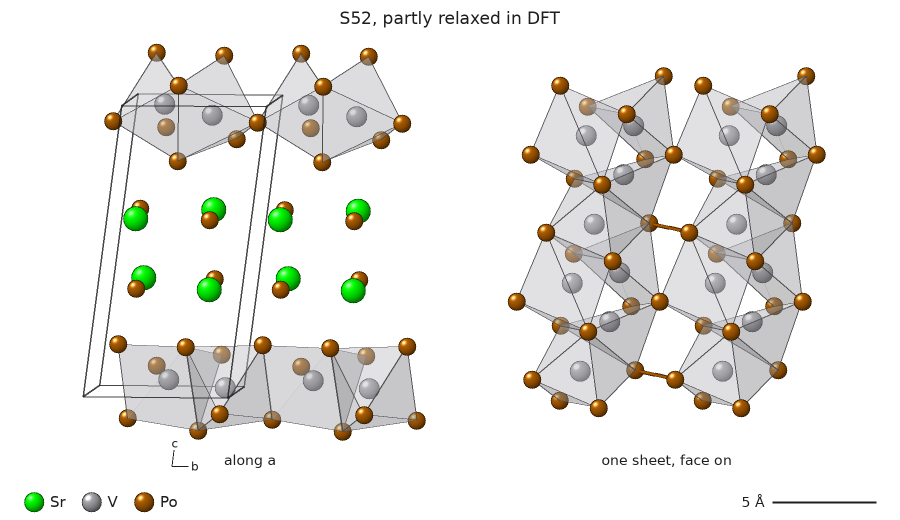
S52, partly relaxed in DFT, seen along a (left) and as one sheet, face on (right), with its conventional cell outlined. Polyhedra are drawn round V, and the bonds of Sr are left out.

Volume 34.69 Å³/atom. Energy +89.4 meV/atom above DFT's lowest, where the learned potential had +33.3 above its own lowest of these.
On the final k-mesh, 5×5×3, the largest force is 0.716 eV/Å.
It is a metal, with 0.450 states per eV and atom at the Fermi level (0.210 up and 0.240 down), whose weight in the atoms' spheres is 49% V d and 44% Po p.
The net moment's size is 1.66 μB for the 20 atoms, with V -1.32 to 1.68 and Po -0.04 to 0.07 in the atoms' spheres.
The relaxation and the bands in r²SCAN+rVV10 took 12239 s on 60 CPU cores (AMD EPYC), not counting earlier runs of it.
The bands nearest the Fermi level, in eV from it, for the up spin:
Γ: -0.78 -0.69 -0.62 -0.51 -0.43 -0.29 -0.09 -0.01 0.46 0.77 0.90 1.16 1.42 1.52 1.65 1.86
X: -0.86 -0.83 -0.79 -0.61 -0.46 -0.32 -0.20 0.00 0.28 0.55 0.99 1.12 1.31 1.56 1.63 1.79
Y: -0.73 -0.67 -0.62 -0.55 -0.30 -0.20 -0.12 -0.09 0.42 0.76 0.82 1.01 1.40 1.52 1.66 1.84
Z: -0.87 -0.77 -0.73 -0.61 -0.58 -0.38 -0.10 -0.02 0.24 0.56 0.79 0.85 1.26 1.29 1.47 1.64
R_2: -0.92 -0.79 -0.74 -0.66 -0.51 -0.48 -0.23 -0.21 0.12 0.24 0.76 0.94 1.15 1.35 1.45 1.70
T_2: -0.88 -0.79 -0.74 -0.72 -0.57 -0.41 -0.10 0.00 0.34 0.54 0.74 0.84 1.23 1.31 1.46 1.60
U_2: -0.94 -0.83 -0.74 -0.61 -0.51 -0.46 -0.23 -0.20 0.13 0.27 0.74 0.97 1.15 1.33 1.44 1.69
V_2: -0.91 -0.73 -0.70 -0.67 -0.51 -0.36 -0.17 -0.02 0.31 0.56 0.93 1.12 1.32 1.54 1.69 1.75
0.5 of the way from Γ to X: -0.82 -0.68 -0.62 -0.53 -0.41 -0.36 -0.19 -0.09 0.40 0.50 1.00 1.18 1.34 1.54 1.70 1.81
0.5 of the way from Y to Γ: -0.77 -0.66 -0.60 -0.54 -0.37 -0.23 -0.12 -0.04 0.45 0.76 0.87 1.07 1.41 1.51 1.65 1.84
0.5 of the way from Γ to Z: -0.79 -0.77 -0.67 -0.58 -0.47 -0.37 -0.22 -0.07 0.39 0.62 0.81 1.09 1.25 1.51 1.61 1.72
0.5 of the way from R_2 to Γ: -0.82 -0.77 -0.62 -0.55 -0.51 -0.32 -0.19 -0.11 0.18 0.52 0.76 1.03 1.32 1.51 1.55 1.71
0.5 of the way from Γ to T_2: -0.83 -0.76 -0.67 -0.53 -0.48 -0.35 -0.21 -0.04 0.36 0.61 0.82 1.09 1.28 1.50 1.57 1.72
0.5 of the way from U_2 to Γ: -0.79 -0.70 -0.63 -0.55 -0.46 -0.31 -0.21 -0.10 0.16 0.51 0.78 1.01 1.31 1.51 1.56 1.74
0.5 of the way from Γ to V_2: -0.72 -0.70 -0.61 -0.48 -0.44 -0.34 -0.21 -0.05 0.34 0.47 0.99 1.14 1.38 1.53 1.69 1.82
The bands nearest the Fermi level, in eV from it, for the down spin:
Γ: -0.80 -0.69 -0.65 -0.58 -0.47 -0.40 -0.21 -0.08 0.30 0.50 0.65 0.82 1.24 1.40 1.46 1.71
X: -0.97 -0.89 -0.85 -0.72 -0.59 -0.53 -0.41 -0.21 -0.03 0.46 0.67 0.95 1.05 1.35 1.43 1.59
Y: -0.80 -0.78 -0.60 -0.55 -0.41 -0.34 -0.17 -0.13 0.33 0.46 0.56 0.65 1.20 1.38 1.42 1.76
Z: -1.08 -0.96 -0.84 -0.83 -0.54 -0.38 -0.37 -0.13 0.11 0.16 0.34 0.54 0.98 1.07 1.43 1.64
R_2: -1.00 -0.93 -0.88 -0.74 -0.69 -0.59 -0.36 -0.31 0.10 0.27 0.39 0.64 1.00 1.17 1.35 1.45
T_2: -0.93 -0.92 -0.86 -0.76 -0.70 -0.63 -0.23 -0.13 0.12 0.21 0.38 0.55 1.01 1.08 1.47 1.61
U_2: -1.03 -0.95 -0.90 -0.81 -0.65 -0.58 -0.33 -0.29 0.15 0.23 0.38 0.64 1.00 1.15 1.33 1.48
V_2: -0.96 -0.91 -0.79 -0.72 -0.60 -0.46 -0.38 -0.31 -0.09 0.43 0.69 0.98 1.07 1.34 1.43 1.53
0.5 of the way from Γ to X: -0.88 -0.80 -0.74 -0.66 -0.57 -0.47 -0.34 -0.17 0.11 0.48 0.65 0.87 1.08 1.34 1.47 1.66
0.5 of the way from Y to Γ: -0.79 -0.72 -0.63 -0.56 -0.43 -0.37 -0.20 -0.11 0.30 0.50 0.63 0.69 1.22 1.38 1.44 1.73
0.5 of the way from Γ to Z: -0.94 -0.87 -0.75 -0.65 -0.53 -0.41 -0.28 -0.07 0.09 0.23 0.51 0.67 1.14 1.27 1.41 1.67
0.5 of the way from R_2 to Γ: -0.93 -0.81 -0.76 -0.72 -0.62 -0.47 -0.27 -0.16 0.03 0.17 0.56 0.80 0.98 1.32 1.40 1.64
0.5 of the way from Γ to T_2: -0.95 -0.88 -0.76 -0.69 -0.52 -0.45 -0.23 -0.04 0.14 0.22 0.54 0.66 1.12 1.28 1.42 1.65
0.5 of the way from U_2 to Γ: -0.88 -0.82 -0.77 -0.67 -0.57 -0.46 -0.30 -0.16 0.03 0.15 0.56 0.76 0.98 1.33 1.39 1.63
0.5 of the way from Γ to V_2: -0.88 -0.81 -0.68 -0.64 -0.52 -0.43 -0.32 -0.19 0.07 0.47 0.64 0.82 1.09 1.32 1.49 1.61
The density of states per eV and atom, smeared by 0.1 eV, against the energy in eV from the Fermi level. An orbital's share counts only what lies in the atoms' spheres. Energies with no states are left out. Columns: total, V d, Sr d, Po p, up, down.
-5.4: 0.07 0.00 0.00 0.02 0.04 0.03
-5.2: 0.39 0.01 0.00 0.13 0.24 0.15
-5.0: 0.41 0.01 0.00 0.14 0.19 0.22
-4.8: 0.31 0.01 0.00 0.11 0.14 0.16
-4.6: 0.38 0.01 0.00 0.14 0.21 0.17
-4.4: 0.47 0.02 0.00 0.17 0.23 0.25
-4.2: 0.41 0.02 0.00 0.15 0.20 0.21
-4.0: 0.38 0.02 0.00 0.14 0.19 0.20
-3.8: 0.44 0.02 0.00 0.16 0.22 0.22
-3.6: 0.50 0.04 0.00 0.18 0.26 0.24
-3.4: 0.65 0.05 0.00 0.24 0.32 0.33
-3.2: 0.64 0.06 0.00 0.24 0.31 0.33
-3.0: 0.60 0.06 0.00 0.22 0.30 0.29
-2.8: 0.59 0.07 0.00 0.21 0.29 0.30
-2.6: 0.73 0.08 0.00 0.27 0.37 0.36
-2.4: 0.78 0.09 0.01 0.28 0.40 0.38
-2.2: 1.01 0.11 0.01 0.35 0.52 0.49
-2.0: 1.01 0.11 0.01 0.35 0.51 0.50
-1.8: 0.87 0.11 0.01 0.30 0.45 0.43
-1.6: 0.92 0.14 0.02 0.31 0.46 0.46
-1.4: 1.18 0.19 0.02 0.39 0.59 0.59
-1.2: 1.24 0.22 0.03 0.42 0.61 0.63
-1.0: 1.31 0.23 0.03 0.45 0.66 0.65
-0.8: 1.19 0.25 0.03 0.40 0.62 0.56
-0.6: 0.92 0.22 0.01 0.30 0.49 0.43
-0.4: 0.74 0.19 0.01 0.25 0.40 0.34
-0.2: 0.61 0.17 0.01 0.20 0.32 0.28
0.0: 0.43 0.14 0.00 0.13 0.20 0.23
0.2: 0.38 0.14 0.00 0.10 0.15 0.23
0.4: 0.38 0.16 0.00 0.09 0.19 0.19
0.6: 0.38 0.17 0.00 0.09 0.16 0.22
0.8: 0.38 0.16 0.00 0.09 0.19 0.19
1.0: 0.44 0.20 0.00 0.10 0.24 0.20
1.2: 0.46 0.22 0.00 0.09 0.22 0.24
1.4: 0.62 0.32 0.00 0.10 0.32 0.30
1.6: 0.62 0.32 0.01 0.10 0.34 0.28
1.8: 0.69 0.35 0.01 0.11 0.40 0.30
2.0: 0.69 0.36 0.01 0.10 0.41 0.28
2.2: 0.73 0.37 0.02 0.09 0.48 0.25
2.4: 0.83 0.40 0.03 0.10 0.43 0.40
2.6: 0.92 0.44 0.04 0.10 0.33 0.58
2.8: 0.81 0.36 0.05 0.10 0.34 0.47
3.0: 0.69 0.25 0.06 0.08 0.29 0.40
3.2: 0.66 0.17 0.10 0.06 0.27 0.40
3.4: 0.64 0.11 0.12 0.05 0.28 0.35

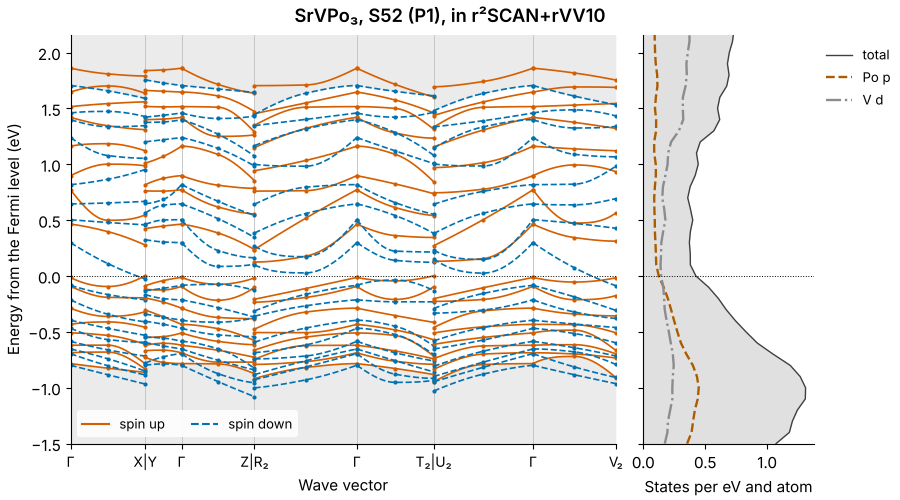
Bands and density of states of S52, in its cell of 20 atoms. It is a metal. Dots are calculated levels and lines join them in order of energy; only 16 bands round the Fermi level were kept for each spin, and any others lie in the grey areas.

S7, an ordered state, has 20 atoms in the cell that was calculated.
Its relaxation, from the learned potential's structure, with the volume in Å³/atom, the pressure in GPa, the largest force in eV/Å and the energy in meV/atom above the last step's:
35.301 +0.81 0.666 +21.25
34.598 +1.16 0.606 +18.70
34.487 +0.87 0.601 +8.67
34.556 +0.35 0.603 +4.79
34.556 -0.96 0.959 +45.29
35.251 -1.38 0.908 +44.41
34.964 -1.18 0.653 +32.94
34.608 -0.64 0.675 +29.90
34.114 +0.06 0.695 +27.70
34.114 +0.06 0.697 +27.60
34.799 -0.36 0.622 +26.72
34.468 -0.12 0.542 +24.64
33.991 +0.11 0.640 +28.21
34.375 +0.14 0.398 +20.41
34.404 -0.11 0.639 +25.11
34.200 +0.14 0.589 +21.83
34.232 +0.03 0.561 +21.53
34.316 -0.07 0.732 +25.20
34.375 +0.78 0.674 +11.33
35.066 +0.34 0.719 +11.97
34.165 +0.94 0.655 +6.63
33.975 +0.74 0.418 +5.16
34.610 -0.19 0.546 +1.75
34.988 -0.53 0.597 +4.44
34.827 -0.10 0.430 -0.05
34.837 -0.04 0.215 -1.37
34.862 +0.14 0.625 +4.01
34.837 -0.02 0.218 -1.37
34.144 +0.51 0.271 +0.31
34.707 +0.04 0.630 -0.16
34.907 -0.12 0.503 +0.64
34.877 -0.15 0.560 +3.22
34.693 +0.05 0.553 +0.39
34.889 -0.02 0.824 +4.12
34.837 -0.02 0.217 -1.37
34.144 +0.54 0.243 +0.38
34.828 -0.07 0.590 -0.13
34.878 -0.04 0.609 +2.78
34.828 -0.14 0.694 +4.53
34.770 -0.06 0.435 0.00
The relaxation didn't finish. Its last structure:
P1; a 6.633, b 6.782, c 15.828, α 101.2, β 93.9, γ 90.4
Sr 0.674 0.944 0.887
Sr 0.220 0.058 0.114
Sr 0.180 0.442 0.893
Sr 0.722 0.574 0.116
V 0.282 0.095 0.454
V 0.539 0.402 0.544
V 0.774 0.100 0.456
V 0.040 0.404 0.543
Po 0.771 0.480 0.411
Po 0.504 0.938 0.309
Po 0.998 0.919 0.314
Po 0.721 0.073 0.104
Po 0.309 0.552 0.687
Po 0.552 0.022 0.590
Po 0.271 0.478 0.410
Po 0.174 0.952 0.898
Po 0.811 0.593 0.680
Po 0.053 0.026 0.589
Po 0.680 0.438 0.895
Po 0.224 0.548 0.112
Sr has 6 or 7 Po at 3.30–3.90 Å; V has 5 Po at 2.78–2.87 Å; V–V contacts of 2.79–2.86 Å.
By those neighbours, the Sr polyhedra share corners, edges and faces with one another and form sheets; the V polyhedra share edges with one another and form chains. All the bonds between cations and anions together form a three-dimensional network.

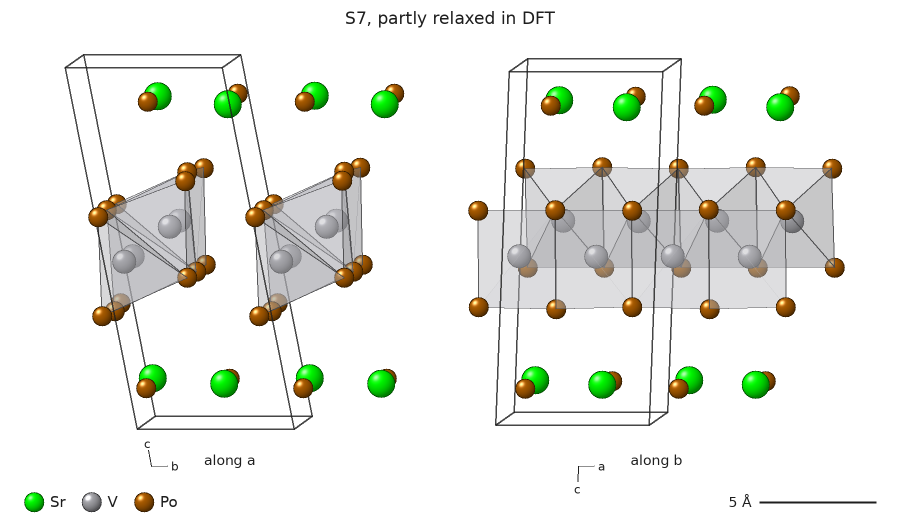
S7, partly relaxed in DFT, seen along a (left) and along b (right), with its conventional cell outlined. Polyhedra are drawn round V, and the bonds of Sr are left out.

Volume 34.84 Å³/atom. Energy +93.5 meV/atom above DFT's lowest, where the learned potential had +22.8 above its own lowest of these.
On the final k-mesh, 5×5×2, the largest force is 0.219 eV/Å.
It is a metal, with 0.413 states per eV and atom at the Fermi level (0.213 up and 0.200 down), whose weight in the atoms' spheres is 63% Po p and 31% V d.
The net moment's size is 0.18 μB for the 20 atoms, with V -1.66 to 1.75 and Po -0.13 to 0.21 in the atoms' spheres.
The relaxation and the bands in r²SCAN+rVV10 took 9596 s on 16 CPU cores (AMD EPYC), not counting earlier runs of it.
The bands nearest the Fermi level, in eV from it, for the up spin:
Γ: -0.78 -0.72 -0.71 -0.68 -0.47 -0.30 -0.20 -0.15 0.12 0.17 0.44 0.90 0.99 1.06 1.19 1.53
X: -0.91 -0.86 -0.85 -0.78 -0.71 -0.55 -0.47 -0.25 -0.14 -0.05 0.59 0.93 1.07 1.21 1.33 1.75
Y: -1.10 -1.07 -0.97 -0.86 -0.82 -0.78 -0.75 -0.53 -0.38 -0.34 -0.04 0.09 0.47 0.57 1.02 1.06
Z: -0.78 -0.75 -0.69 -0.65 -0.50 -0.43 -0.24 -0.13 0.15 0.17 0.43 0.90 0.99 1.06 1.23 1.53
R_2: -1.11 -1.07 -1.05 -0.87 -0.86 -0.82 -0.72 -0.65 -0.54 -0.44 -0.38 -0.23 0.51 0.62 1.16 1.26
T_2: -1.11 -1.05 -1.00 -0.88 -0.80 -0.72 -0.67 -0.55 -0.43 -0.39 -0.01 0.13 0.47 0.60 1.01 1.06
U_2: -0.93 -0.89 -0.85 -0.78 -0.65 -0.54 -0.52 -0.25 -0.20 -0.06 0.59 0.93 1.06 1.24 1.33 1.75
V_2: -1.12 -1.04 -1.00 -0.91 -0.85 -0.79 -0.71 -0.67 -0.57 -0.48 -0.41 -0.23 0.52 0.62 1.16 1.26
0.5 of the way from Γ to X: -0.90 -0.84 -0.78 -0.73 -0.62 -0.53 -0.26 -0.23 -0.01 0.07 0.51 0.91 1.01 1.15 1.20 1.66
0.5 of the way from Y to Γ: -0.96 -0.89 -0.69 -0.66 -0.58 -0.46 -0.40 -0.26 -0.14 0.13 0.29 0.41 0.61 0.95 1.05 1.28
0.5 of the way from Γ to Z: -0.78 -0.74 -0.71 -0.66 -0.45 -0.38 -0.25 -0.12 0.13 0.18 0.43 0.90 0.99 1.06 1.22 1.53
0.5 of the way from R_2 to Γ: -1.01 -0.88 -0.81 -0.74 -0.66 -0.60 -0.46 -0.30 -0.24 0.01 0.31 0.45 0.61 1.01 1.12 1.34
0.5 of the way from Γ to T_2: -0.94 -0.88 -0.73 -0.66 -0.61 -0.47 -0.38 -0.28 -0.14 0.17 0.27 0.39 0.60 0.95 1.06 1.28
0.5 of the way from U_2 to Γ: -0.90 -0.85 -0.78 -0.78 -0.62 -0.52 -0.39 -0.19 -0.04 0.08 0.51 0.91 1.00 1.19 1.21 1.66
0.5 of the way from Γ to V_2: -0.98 -0.89 -0.79 -0.74 -0.68 -0.59 -0.42 -0.29 -0.21 0.00 0.29 0.44 0.63 1.01 1.12 1.33
The bands nearest the Fermi level, in eV from it, for the down spin:
Γ: -0.76 -0.73 -0.70 -0.68 -0.45 -0.29 -0.21 -0.12 0.05 0.28 0.42 1.02 1.04 1.08 1.27 1.62
X: -0.90 -0.87 -0.84 -0.81 -0.69 -0.57 -0.42 -0.26 -0.17 0.06 0.57 1.06 1.07 1.24 1.34 1.84
Y: -1.09 -1.05 -0.93 -0.91 -0.79 -0.75 -0.68 -0.54 -0.38 -0.28 -0.10 0.24 0.51 0.58 1.05 1.14
Z: -0.80 -0.74 -0.69 -0.66 -0.48 -0.43 -0.21 -0.15 0.04 0.31 0.43 1.01 1.03 1.08 1.32 1.62
R_2: -1.12 -1.07 -0.99 -0.95 -0.86 -0.77 -0.71 -0.67 -0.52 -0.44 -0.39 -0.10 0.56 0.61 1.16 1.29
T_2: -1.11 -1.08 -0.95 -0.88 -0.80 -0.68 -0.66 -0.56 -0.35 -0.31 -0.11 0.30 0.50 0.58 1.05 1.15
U_2: -0.91 -0.88 -0.86 -0.81 -0.62 -0.54 -0.44 -0.38 -0.16 0.05 0.57 1.06 1.07 1.27 1.35 1.81
V_2: -1.13 -1.05 -1.01 -0.91 -0.82 -0.72 -0.68 -0.67 -0.57 -0.49 -0.42 -0.11 0.55 0.65 1.16 1.29
0.5 of the way from Γ to X: -0.89 -0.83 -0.80 -0.75 -0.60 -0.52 -0.28 -0.16 -0.06 0.15 0.49 1.03 1.05 1.19 1.24 1.77
0.5 of the way from Y to Γ: -0.95 -0.91 -0.68 -0.62 -0.57 -0.47 -0.40 -0.22 -0.14 0.22 0.33 0.44 0.63 0.98 1.10 1.30
0.5 of the way from Γ to Z: -0.78 -0.74 -0.70 -0.67 -0.45 -0.37 -0.22 -0.14 0.04 0.30 0.42 1.01 1.04 1.08 1.30 1.62
0.5 of the way from R_2 to Γ: -0.97 -0.93 -0.81 -0.72 -0.65 -0.59 -0.46 -0.29 -0.17 0.10 0.35 0.46 0.64 1.04 1.13 1.33
0.5 of the way from Γ to T_2: -0.95 -0.89 -0.69 -0.65 -0.60 -0.46 -0.37 -0.24 -0.15 0.23 0.33 0.45 0.62 0.97 1.10 1.28
0.5 of the way from U_2 to Γ: -0.89 -0.84 -0.81 -0.76 -0.61 -0.52 -0.32 -0.23 -0.04 0.16 0.49 1.03 1.04 1.20 1.27 1.77
0.5 of the way from Γ to V_2: -0.94 -0.88 -0.81 -0.72 -0.65 -0.57 -0.43 -0.30 -0.21 0.10 0.34 0.50 0.64 1.03 1.13 1.34
The density of states per eV and atom, smeared by 0.1 eV, against the energy in eV from the Fermi level. An orbital's share counts only what lies in the atoms' spheres. Energies with no states are left out. Columns: total, V d, Sr d, Po p, up, down.
-5.4: 0.03 0.00 0.00 0.01 0.01 0.01
-5.2: 0.15 0.00 0.00 0.06 0.08 0.07
-5.0: 0.27 0.01 0.00 0.09 0.13 0.13
-4.8: 0.32 0.01 0.00 0.12 0.16 0.16
-4.6: 0.42 0.01 0.00 0.16 0.21 0.21
-4.4: 0.34 0.01 0.00 0.12 0.17 0.17
-4.2: 0.40 0.01 0.00 0.15 0.20 0.20
-4.0: 0.46 0.02 0.00 0.16 0.23 0.23
-3.8: 0.35 0.02 0.00 0.12 0.18 0.18
-3.6: 0.43 0.03 0.00 0.15 0.21 0.22
-3.4: 0.38 0.03 0.00 0.14 0.19 0.19
-3.2: 0.56 0.04 0.00 0.21 0.29 0.28
-3.0: 0.68 0.06 0.00 0.25 0.33 0.35
-2.8: 0.93 0.10 0.00 0.34 0.47 0.46
-2.6: 1.02 0.11 0.01 0.36 0.51 0.51
-2.4: 0.64 0.05 0.01 0.23 0.32 0.32
-2.2: 0.73 0.06 0.01 0.26 0.36 0.37
-2.0: 0.85 0.09 0.01 0.29 0.43 0.42
-1.8: 0.99 0.14 0.01 0.34 0.50 0.49
-1.6: 0.98 0.17 0.01 0.33 0.50 0.48
-1.4: 1.03 0.16 0.02 0.35 0.52 0.51
-1.2: 1.34 0.23 0.04 0.46 0.66 0.67
-1.0: 1.42 0.32 0.04 0.46 0.70 0.71
-0.8: 1.44 0.36 0.03 0.46 0.73 0.72
-0.6: 1.11 0.23 0.02 0.39 0.55 0.56
-0.4: 0.81 0.16 0.01 0.30 0.39 0.42
-0.2: 0.70 0.13 0.01 0.27 0.36 0.34
0.0: 0.39 0.07 0.01 0.15 0.21 0.18
0.2: 0.21 0.05 0.00 0.08 0.09 0.12
0.4: 0.20 0.09 0.00 0.04 0.11 0.09
0.6: 0.66 0.32 0.00 0.14 0.33 0.33
0.8: 0.30 0.13 0.00 0.07 0.14 0.15
1.0: 0.49 0.29 0.00 0.06 0.26 0.23
1.2: 0.66 0.39 0.00 0.08 0.33 0.33
1.4: 0.45 0.22 0.00 0.08 0.21 0.23
1.6: 0.43 0.19 0.00 0.09 0.23 0.20
1.8: 0.50 0.25 0.00 0.08 0.24 0.25
2.0: 0.68 0.36 0.01 0.08 0.33 0.35
2.2: 0.83 0.45 0.01 0.10 0.44 0.40
2.4: 0.88 0.46 0.02 0.12 0.43 0.45
2.6: 0.75 0.36 0.03 0.09 0.37 0.38
2.8: 0.88 0.41 0.05 0.10 0.44 0.44
3.0: 0.56 0.23 0.05 0.05 0.25 0.30
3.2: 0.44 0.12 0.06 0.05 0.21 0.23
3.4: 0.57 0.11 0.09 0.07 0.30 0.27
3.6: 0.59 0.07 0.10 0.07 0.30 0.29
3.8: 0.59 0.05 0.10 0.07 0.30 0.29

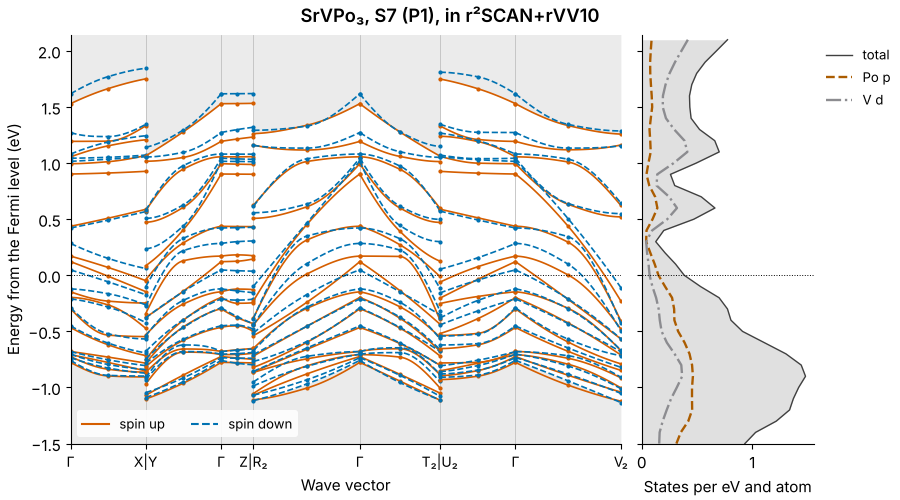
Bands and density of states of S7, in its cell of 20 atoms. It is a metal. Dots are calculated levels and lines join them in order of energy; only 16 bands round the Fermi level were kept for each spin, and any others lie in the grey areas.
